# The electronic structure of YMnCNO3, state by state (part 2 of 2)

The nominal charges in YMnCNO3 are Y +3, Mn +2, C +4, N -3 and O -2. A search with a learned interatomic potential found its low states, of which a few were chosen to stand for the rest. The states were relaxed in DFT (VASP 6.6.1, r²SCAN+rVV10, PAW, a cutoff of 600 eV, no spin-orbit coupling and no U), keeping their symmetry. They were picked by the potential's energies, as the lowest states of the close polymorphs and of some unlike ones, with samples of the orderings, so some low states are left out. The relaxations used a coarser k-mesh than the final energies and bands. Spins started parallel, so other magnetic orders weren't tried here. A structure is given by its space group, its conventional cell in Å and degrees, and one atom of each site, with its Wyckoff position and fractional coordinates. Wave vectors and meshes refer to the primitive cell that was calculated, which isn't always the one printed. An atom's neighbours are those within 1.2 times the distance of its nearest, with each distance scaled by the two atoms' covalent radii, and any within the sum of those radii.

F3-4, an ordering of polymorph F3, has 56 atoms in the cell that was calculated.
Relaxed:
P1; a 6.876, b 8.829, c 11.499, α 93.8, β 99.1, γ 100.6
Y 0.685 0.790 0.934
Y 0.377 0.408 0.157
Y 0.537 0.548 0.634
Y 0.391 0.910 0.695
Y 0.874 0.393 0.185
Y 0.039 0.550 0.642
Y 0.895 0.912 0.687
Y 0.055 0.056 0.145
Mn 0.534 0.155 0.953
Mn 0.668 0.303 0.427
Mn 0.574 0.043 0.192
Mn 0.256 0.639 0.401
Mn 0.186 0.835 0.936
Mn 0.042 0.190 0.902
Mn 0.180 0.301 0.424
Mn 0.755 0.635 0.403
C 0.521 0.488 0.939
C 0.244 0.744 0.177
C 0.599 0.940 0.440
C 0.731 0.241 0.696
C 0.004 0.503 0.930
C 0.731 0.729 0.185
C 0.094 0.940 0.431
C 0.220 0.239 0.690
N 0.203 0.617 0.212
N 0.285 0.872 0.140
N 0.736 0.147 0.769
N 0.728 0.336 0.622
N 0.697 0.600 0.219
N 0.760 0.857 0.150
N 0.207 0.140 0.760
N 0.231 0.338 0.619
O 0.023 0.404 0.008
O 0.460 0.465 0.433
O 0.594 0.281 0.248
O 0.433 0.582 0.992
O 0.278 0.182 0.041
O 0.544 0.499 0.832
O 0.611 0.966 0.553
O 0.957 0.957 0.932
O 0.301 0.677 0.580
O 0.652 0.055 0.381
O 0.635 0.782 0.745
O 0.540 0.804 0.387
O 0.598 0.390 0.001
O 0.957 0.452 0.416
O 0.134 0.290 0.242
O 0.953 0.631 0.959
O 0.778 0.151 0.089
O 0.039 0.465 0.828
O 0.117 0.970 0.545
O 0.461 0.931 0.901
O 0.808 0.676 0.576
O 0.129 0.053 0.367
O 0.121 0.781 0.754
O 0.040 0.801 0.383
Y has 6 or 7 N/O at 2.14–2.71 Å (uncounted ones from 2.62); Mn has 4 to 6 N/O at 1.97–2.42 Å (uncounted ones from 2.38); C has 2 or 3 N/O at 1.22–1.30 Å.
By those neighbours, the Y polyhedra share corners, edges and faces with one another and form sheets; the Mn polyhedra share corners and edges with one another and form chains; no two C share an anion. All the bonds between cations and anions together form a three-dimensional network.
Volume 12.04 Å³/atom. Energy +8.7 meV/atom above DFT's lowest, where the learned potential had +8.9 above its own lowest of these.
On the final k-mesh, 4×3×2, the largest force is 0.020 eV/Å.
The gap is 1.71 eV, and the smallest direct one 2.31 eV.
The valence top lies at k = (0.500, 0.000, 0.500) in the calculated cell's axes in the up spin, and is, by the weights at the k-mesh's own edge, 61% Mn d, 24% O p and 8% N p. Its inverse masses along x, y and z are 0.16, 0.18 and 0.40 per electron mass.
The conduction bottom lies at k = (0.000, 0.333, 0.500) in the calculated cell's axes in the down spin, and is, by the weights at the k-mesh's own edge, 86% Mn d, 4% Y d and 3% O p. Its inverse masses along x, y and z are 0.62, 0.01 and 0.04 per electron mass.
The net moment's size is 40.00 μB for the 56 atoms, with C 0.01 to 0.05, O 0.00 to 0.21 and Mn 4.34 to 4.37 in the atoms' spheres.
The relaxation and the bands in r²SCAN+rVV10 took 6632 s on 60 CPU cores (AMD EPYC).

S1, an ordered state, has 28 atoms in the cell that was calculated.
Its relaxation, from the learned potential's structure, with the volume in Å³/atom, the pressure in GPa, the largest force in eV/Å and the energy in meV/atom above the last step's:
12.374 +0.09 0.258 +1.30
12.359 -0.12 0.160 +0.25
12.360 +0.05 0.087 +0.20
12.365 +0.05 0.046 +0.01
12.363 -0.03 0.027 0.00
Relaxed:
P-1; a 3.614, b 8.838, c 11.285, α 96.2, β 98.8, γ 101.0
Y 2i 0.654 0.322 0.476
Y 2i 0.372 0.180 0.035
Mn 2i 0.994 0.934 0.737
Mn 2i 0.897 0.579 0.754
C 2i 0.558 0.222 0.756
C 1b 0.000 0.000 0.500
C 1c 0.000 0.500 0.000
N 2i 0.062 0.123 0.459
N 2i 0.011 0.610 0.942
O 2i 0.690 0.325 0.691
O 2i 0.495 0.263 0.252
O 2i 0.179 0.435 0.424
O 2i 0.566 0.077 0.723
O 2i 0.411 0.261 0.847
O 2i 0.831 0.058 0.084
Y has 7 N/O at 2.17–2.57 Å; Mn has 4 or 5 N/O at 1.97–2.26 Å; C has 2 or 3 N/O at 1.22–1.30 Å.
By those neighbours, the Y polyhedra share corners and edges with one another and form sheets; the Mn polyhedra share corners with one another and form chains; no two C share an anion. All the bonds between cations and anions together form a three-dimensional network.

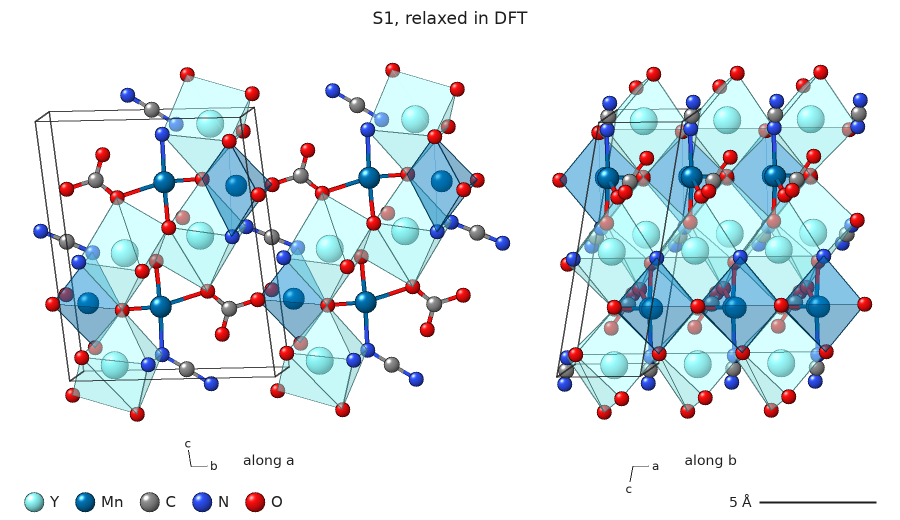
S1, relaxed in DFT, seen along a (left) and along b (right), with its conventional cell outlined. Polyhedra are drawn round Y and Mn where four to nine neighbours enclose it.

Volume 12.36 Å³/atom. Energy +0.3 meV/atom above DFT's lowest, where the learned potential had 0.0 above its own lowest of these.
On the final k-mesh, 7×3×2, the largest force is 0.038 eV/Å.
The gap is 2.01 eV, and the smallest direct one 2.57 eV.
The valence top lies at T in the up spin, and is, by the weights at the k-mesh's own edge, 60% Mn d, 26% O p and 7% N p. Its inverse masses along x, y and z are 0.45, 0.35 and 0.34 per electron mass.
The conduction bottom lies at V in the down spin, and is, by the weights at the k-mesh's own edge, 86% Mn d, 6% O p and 3% Y d. Its inverse masses along x, y and z are 0.14, 0.14 and 0.02 per electron mass.
The net moment's size is 20.00 μB for the 28 atoms, with O 0.01 to 0.19 and Mn 4.32 to 4.37 in the atoms' spheres.
The relaxation and the bands in r²SCAN+rVV10 took 2547 s on 60 CPU cores (Intel(R) Xeon(R) Processor).
The bands nearest the valence top, in eV from it, for the up spin:
Γ: -1.74 -1.66 -1.61 -1.43 -0.85 -0.78 -0.45 -0.06 2.51 2.84 3.23 3.40 3.60 3.73 3.79 3.93
X: -1.72 -1.64 -1.52 -1.52 -0.86 -0.80 -0.32 -0.22 2.72 2.97 3.22 3.38 3.50 3.56 3.65 3.86
Y: -1.72 -1.72 -1.26 -1.22 -0.90 -0.80 -0.32 -0.31 2.96 3.10 3.23 3.29 3.41 3.42 3.72 3.77
Z: -1.75 -1.70 -1.55 -1.51 -0.82 -0.76 -0.30 -0.02 2.92 3.05 3.50 3.55 3.80 3.85 4.20 4.33
R: -1.86 -1.76 -1.65 -1.63 -0.90 -0.67 -0.25 -0.05 2.89 3.07 3.47 3.50 3.77 3.81 4.27 4.44
T: -1.78 -1.70 -1.64 -1.63 -0.88 -0.58 -0.42 0.02 2.77 3.27 3.32 3.55 3.79 3.90 4.30 4.35
U: -1.89 -1.75 -1.55 -1.50 -0.97 -0.54 -0.43 0.03 2.98 3.20 3.22 3.63 3.65 3.92 4.32 4.43
V: -1.71 -1.57 -1.26 -1.21 -0.92 -0.77 -0.62 -0.07 2.78 3.12 3.15 3.29 3.47 3.72 3.76 3.94
0.5 of the way from Γ to X: -1.73 -1.65 -1.58 -1.45 -0.85 -0.79 -0.40 -0.12 2.60 2.90 3.23 3.39 3.56 3.68 3.72 3.94
0.5 of the way from Y to Γ: -1.74 -1.68 -1.39 -1.29 -0.88 -0.79 -0.43 -0.14 2.69 2.92 3.25 3.37 3.48 3.72 3.75 3.85
0.5 of the way from Γ to Z: -1.81 -1.72 -1.57 -1.53 -0.78 -0.63 -0.39 -0.16 2.82 3.11 3.40 3.53 3.74 3.79 3.91 4.11
0.5 of the way from R to Γ: -1.85 -1.76 -1.63 -1.60 -0.83 -0.57 -0.46 -0.10 2.92 2.99 3.22 3.49 3.79 3.83 3.99 4.01
0.5 of the way from Γ to T: -1.83 -1.72 -1.62 -1.61 -0.78 -0.68 -0.40 -0.12 2.85 3.04 3.28 3.50 3.76 3.81 4.01 4.06
0.5 of the way from U to Γ: -1.82 -1.74 -1.58 -1.53 -0.81 -0.61 -0.40 -0.13 2.92 3.03 3.30 3.50 3.76 3.83 3.95 4.11
0.5 of the way from Γ to V: -1.70 -1.68 -1.37 -1.32 -0.89 -0.81 -0.33 -0.25 2.73 3.00 3.18 3.33 3.39 3.74 3.76 3.84
The bands nearest the valence top, in eV from it, for the down spin:
Γ: -3.27 -3.12 -3.03 -2.83 -2.80 -2.69 -2.57 -2.50 2.05 2.06 2.28 2.44 2.47 2.59 2.77 2.86
X: -3.29 -3.23 -2.84 -2.81 -2.76 -2.68 -2.61 -2.55 2.06 2.07 2.38 2.43 2.49 2.61 2.67 2.85
Y: -3.38 -3.27 -2.92 -2.84 -2.72 -2.66 -2.59 -2.58 2.04 2.04 2.45 2.59 2.62 2.69 2.76 2.85
Z: -3.29 -3.20 -3.15 -3.00 -2.90 -2.88 -2.76 -2.72 2.25 2.30 2.43 2.55 2.64 2.69 2.70 2.79
R: -3.26 -3.20 -3.15 -3.04 -3.01 -2.87 -2.71 -2.64 2.15 2.36 2.40 2.49 2.57 2.71 2.77 2.82
T: -3.28 -3.27 -3.15 -3.14 -3.00 -2.74 -2.74 -2.70 2.07 2.34 2.35 2.55 2.62 2.77 2.81 2.87
U: -3.24 -3.24 -3.18 -3.08 -2.93 -2.81 -2.70 -2.65 2.10 2.33 2.57 2.60 2.62 2.66 2.79 2.81
V: -3.35 -3.32 -3.25 -2.87 -2.78 -2.75 -2.47 -2.41 2.03 2.04 2.41 2.46 2.61 2.68 2.89 2.90
0.5 of the way from Γ to X: -3.20 -3.18 -2.98 -2.79 -2.78 -2.66 -2.62 -2.52 2.05 2.07 2.31 2.44 2.48 2.59 2.74 2.85
0.5 of the way from Y to Γ: -3.26 -3.19 -3.01 -2.83 -2.76 -2.67 -2.59 -2.53 2.04 2.06 2.39 2.47 2.52 2.64 2.76 2.86
0.5 of the way from Γ to Z: -3.30 -3.21 -3.07 -3.00 -2.87 -2.78 -2.68 -2.65 2.12 2.17 2.32 2.49 2.60 2.70 2.74 2.87
0.5 of the way from R to Γ: -3.33 -3.22 -3.08 -2.93 -2.88 -2.82 -2.69 -2.60 2.18 2.20 2.38 2.40 2.56 2.68 2.71 2.84
0.5 of the way from Γ to T: -3.33 -3.17 -3.09 -3.02 -2.89 -2.82 -2.67 -2.60 2.17 2.21 2.31 2.43 2.52 2.69 2.76 2.85
0.5 of the way from U to Γ: -3.37 -3.13 -3.04 -2.99 -2.94 -2.79 -2.64 -2.63 2.14 2.15 2.37 2.45 2.57 2.75 2.79 2.86
0.5 of the way from Γ to V: -3.33 -3.28 -3.17 -2.79 -2.75 -2.69 -2.56 -2.48 2.04 2.06 2.41 2.48 2.52 2.62 2.74 2.85
The density of states per eV and atom, smeared by 0.1 eV, against the energy in eV from the valence top. An orbital's share counts only what lies in the atoms' spheres. Energies with no states are left out. Columns: total, C p, N p, O p, Mn d, Y d, up, down.
-8.0: 0.13 0.03 0.01 0.05 0.00 0.00 0.06 0.07
-7.8: 0.18 0.03 0.05 0.03 0.01 0.00 0.14 0.04
-7.6: 0.26 0.05 0.10 0.02 0.01 0.01 0.18 0.08
-7.4: 0.36 0.06 0.14 0.02 0.01 0.01 0.12 0.23
-7.2: 0.38 0.08 0.13 0.02 0.01 0.01 0.21 0.17
-7.0: 0.43 0.09 0.14 0.03 0.01 0.01 0.22 0.21
-6.8: 0.30 0.07 0.10 0.02 0.00 0.01 0.10 0.20
-6.6: 0.20 0.05 0.07 0.01 0.00 0.01 0.08 0.12
-6.4: 0.08 0.02 0.03 0.00 0.00 0.00 0.02 0.06
-6.2: 0.05 0.00 0.01 0.02 0.00 0.00 0.04 0.01
-6.0: 0.20 0.00 0.01 0.09 0.02 0.01 0.20 0.00
-5.8: 0.38 0.00 0.01 0.17 0.03 0.02 0.33 0.04
-5.6: 0.51 0.00 0.01 0.25 0.04 0.03 0.30 0.21
-5.4: 0.71 0.01 0.01 0.36 0.06 0.04 0.37 0.34
-5.2: 0.65 0.01 0.01 0.33 0.07 0.03 0.42 0.23
-5.0: 0.75 0.01 0.02 0.39 0.08 0.04 0.49 0.26
-4.8: 0.81 0.01 0.02 0.43 0.08 0.04 0.43 0.37
-4.6: 0.79 0.01 0.03 0.42 0.07 0.04 0.41 0.38
-4.4: 0.74 0.01 0.03 0.40 0.06 0.04 0.36 0.38
-4.2: 0.81 0.01 0.04 0.45 0.06 0.04 0.37 0.44
-4.0: 0.87 0.01 0.04 0.49 0.06 0.03 0.38 0.49
-3.8: 0.79 0.01 0.05 0.43 0.06 0.03 0.37 0.42
-3.6: 0.69 0.00 0.07 0.35 0.05 0.03 0.31 0.38
-3.4: 0.70 0.00 0.11 0.31 0.06 0.03 0.30 0.41
-3.2: 0.70 0.00 0.12 0.29 0.09 0.02 0.35 0.35
-3.0: 0.63 0.00 0.10 0.25 0.11 0.02 0.31 0.32
-2.8: 0.66 0.00 0.07 0.29 0.15 0.01 0.28 0.39
-2.6: 0.51 0.00 0.04 0.19 0.18 0.01 0.25 0.26
-2.4: 0.60 0.00 0.02 0.10 0.40 0.01 0.56 0.04
-2.2: 0.60 0.00 0.02 0.10 0.40 0.01 0.60 0.00
-2.0: 0.37 0.00 0.02 0.07 0.23 0.01 0.37 0.00
-1.8: 0.36 0.00 0.02 0.06 0.22 0.00 0.36 0.00
-1.6: 0.33 0.00 0.01 0.07 0.20 0.00 0.33 0.00
-1.4: 0.09 0.00 0.00 0.02 0.05 0.00 0.09 0.00
-1.2: 0.02 0.00 0.00 0.01 0.01 0.00 0.02 0.00
-1.0: 0.05 0.00 0.00 0.01 0.03 0.00 0.05 0.00
-0.8: 0.17 0.00 0.00 0.04 0.10 0.00 0.17 0.00
-0.6: 0.14 0.00 0.01 0.03 0.08 0.00 0.14 0.00
-0.4: 0.14 0.00 0.01 0.04 0.08 0.00 0.14 0.00
-0.2: 0.11 0.00 0.01 0.03 0.06 0.00 0.11 0.00
0.0: 0.09 0.00 0.01 0.02 0.05 0.00 0.09 0.00
2.0: 0.12 0.00 0.00 0.00 0.07 0.00 0.00 0.12
2.2: 0.23 0.01 0.00 0.01 0.12 0.01 0.00 0.23
2.4: 0.32 0.02 0.01 0.01 0.16 0.02 0.00 0.32
2.6: 0.39 0.02 0.01 0.02 0.21 0.03 0.02 0.37
2.8: 0.52 0.03 0.01 0.03 0.27 0.04 0.10 0.42
3.0: 0.72 0.04 0.01 0.04 0.38 0.06 0.16 0.56
3.2: 0.70 0.04 0.01 0.04 0.35 0.07 0.18 0.52
3.4: 0.61 0.05 0.01 0.04 0.26 0.08 0.18 0.43
3.6: 0.60 0.05 0.01 0.04 0.20 0.11 0.23 0.38
3.8: 0.63 0.06 0.02 0.04 0.15 0.15 0.30 0.33
4.0: 0.58 0.06 0.02 0.04 0.10 0.17 0.27 0.31
4.2: 0.59 0.05 0.02 0.05 0.10 0.19 0.26 0.33
4.4: 0.64 0.05 0.02 0.06 0.11 0.21 0.24 0.40
4.6: 0.53 0.03 0.02 0.05 0.09 0.17 0.22 0.31
4.8: 0.55 0.03 0.02 0.05 0.07 0.20 0.25 0.30
5.0: 0.56 0.02 0.02 0.05 0.05 0.23 0.28 0.28
5.2: 0.53 0.02 0.02 0.04 0.05 0.23 0.25 0.28
5.4: 0.44 0.02 0.02 0.03 0.04 0.18 0.17 0.27
5.6: 0.41 0.01 0.02 0.03 0.03 0.17 0.19 0.23
5.8: 0.41 0.01 0.02 0.03 0.02 0.18 0.22 0.19
6.0: 0.45 0.01 0.02 0.03 0.02 0.21 0.22 0.23
6.2: 0.43 0.01 0.02 0.03 0.02 0.20 0.17 0.26
6.4: 0.42 0.01 0.02 0.03 0.02 0.18 0.21 0.21
6.6: 0.41 0.01 0.02 0.03 0.02 0.18 0.22 0.19
6.8: 0.39 0.01 0.02 0.03 0.01 0.16 0.22 0.17
7.0: 0.39 0.01 0.02 0.03 0.01 0.16 0.20 0.19
7.2: 0.45 0.01 0.02 0.04 0.01 0.19 0.22 0.23
7.4: 0.45 0.01 0.02 0.04 0.01 0.19 0.23 0.22

S17, an ordered state, has 28 atoms in the cell that was calculated.
Its relaxation, from the learned potential's structure, with the volume in Å³/atom, the pressure in GPa, the largest force in eV/Å and the energy in meV/atom above the last step's:
12.165 +0.08 0.428 +1.51
12.155 -0.31 0.509 +0.71
12.127 +0.03 0.163 +0.18
12.135 +0.06 0.040 0.00
Relaxed:
P1; a 3.582, b 6.882, c 14.588, α 77.6, β 88.3, γ 75.4
Y 0.086 0.970 0.584
Y 0.216 0.705 0.925
Y 0.553 0.988 0.065
Y 0.727 0.766 0.409
Mn 0.863 0.273 0.884
Mn 0.396 0.427 0.552
Mn 0.268 0.267 0.386
Mn 0.815 0.409 0.086
C 0.433 0.197 0.732
C 0.849 0.718 0.751
C 0.045 0.074 0.241
C 0.462 0.601 0.246
N 0.468 0.163 0.652
N 0.400 0.227 0.811
N 0.988 0.103 0.157
N 0.103 0.042 0.326
O 0.743 0.708 0.671
O 0.767 0.604 0.830
O 0.051 0.843 0.760
O 0.059 0.001 0.974
O 0.237 0.724 0.502
O 0.409 0.355 0.996
O 0.621 0.749 0.217
O 0.427 0.472 0.198
O 0.341 0.575 0.333
O 0.573 0.035 0.486
O 0.714 0.695 0.013
O 0.914 0.400 0.479
Y has 7 or 8 N/O at 2.19–2.67 Å (uncounted ones from 2.73); Mn has 4 or 5 N/O at 1.96–2.32 Å; C has 2 or 3 N/O at 1.21–1.32 Å.
By those neighbours, the Y polyhedra share corners, edges and faces with one another and form sheets; the Mn polyhedra share corners with one another and form chains; no two C share an anion. All the bonds between cations and anions together form a three-dimensional network.

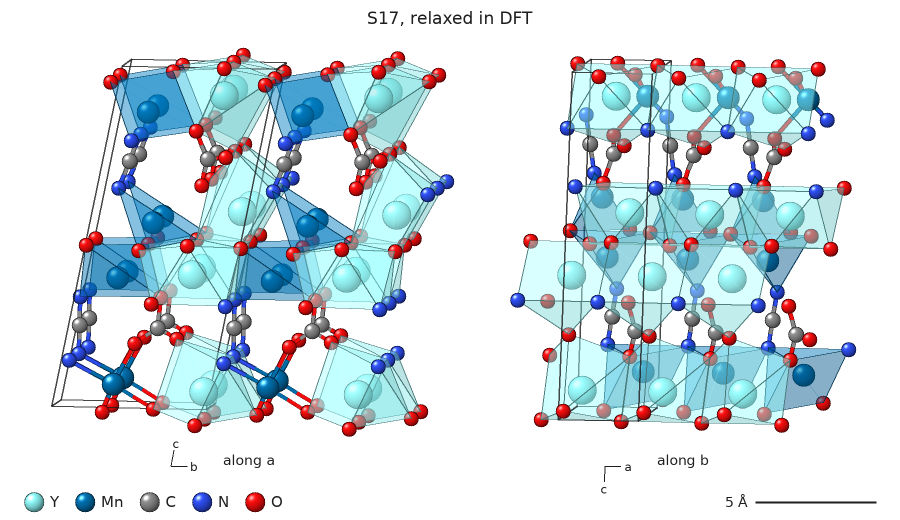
S17, relaxed in DFT, seen along a (left) and along b (right), with its conventional cell outlined. Polyhedra are drawn round Y and Mn where four to nine neighbours enclose it.

Volume 12.13 Å³/atom. Energy 0.0 meV/atom above DFT's lowest, where the learned potential had +3.5 above its own lowest of these.
On the final k-mesh, 7×4×2, the largest force is 0.042 eV/Å.
The gap is 1.95 eV, and the smallest direct one 2.32 eV.
The valence top lies at k = (0.143, 0.250, 0.000) in the calculated cell's axes in the up spin, and is, by the weights at the k-mesh's own edge, 58% Mn d, 29% O p and 6% N p. Its inverse masses along x, y and z are 0.20, 0.24 and 0.29 per electron mass.
The conduction bottom lies at Γ in the down spin, and is, by the weights at the k-mesh's own edge, 74% Mn d, 5% O s, 4% Y d and 3% Mn s. Its inverse masses along x, y and z are 0.90, 0.40 and 0.33 per electron mass.
The net moment's size is 20.00 μB for the 28 atoms, with C 0.01 to 0.07, O 0.01 to 0.21 and Mn 4.27 to 4.34 in the atoms' spheres.
The relaxation and the bands in r²SCAN+rVV10 took 1791 s on 60 CPU cores (Intel(R) Xeon(R) Processor).
The bands nearest the valence top, in eV from it, for the up spin:
Γ: -1.43 -1.29 -1.22 -0.98 -0.72 -0.44 -0.25 -0.01 2.31 2.86 3.08 3.26 3.56 3.64 3.73 3.92
X: -1.58 -1.56 -1.33 -1.17 -1.01 -0.66 -0.19 -0.04 3.09 3.22 3.39 3.74 3.80 3.96 4.24 4.46
Y: -1.46 -1.30 -1.23 -0.98 -0.70 -0.45 -0.21 -0.03 2.37 2.76 3.08 3.24 3.46 3.68 3.74 3.94
Z: -1.42 -1.26 -1.24 -0.97 -0.75 -0.45 -0.29 -0.10 2.72 3.06 3.21 3.46 3.55 3.65 3.77 3.89
R_2: -1.60 -1.45 -1.35 -1.13 -1.02 -0.68 -0.22 -0.08 3.02 3.26 3.61 3.73 3.83 3.93 4.18 4.41
T_2: -1.42 -1.29 -1.24 -0.97 -0.74 -0.47 -0.27 -0.11 2.75 3.02 3.21 3.52 3.56 3.61 3.73 3.91
U_2: -1.59 -1.46 -1.35 -1.15 -0.96 -0.72 -0.21 -0.08 3.05 3.27 3.58 3.69 3.81 3.93 4.28 4.34
V_2: -1.59 -1.55 -1.32 -1.15 -1.04 -0.63 -0.20 -0.04 3.07 3.26 3.35 3.73 3.83 4.04 4.19 4.44
0.2 of the way from Γ to X: -1.44 -1.33 -1.27 -0.97 -0.73 -0.57 -0.24 -0.02 2.46 2.98 3.17 3.28 3.59 3.69 3.75 3.91
0.4 of the way from Γ to X: -1.47 -1.40 -1.31 -1.13 -0.83 -0.64 -0.25 -0.06 2.82 3.11 3.23 3.48 3.61 3.76 3.81 4.06
0.6 of the way from Γ to X: -1.56 -1.51 -1.32 -1.23 -0.98 -0.59 -0.26 -0.08 3.01 3.19 3.34 3.57 3.76 3.95 4.01 4.17
0.8 of the way from Γ to X: -1.60 -1.56 -1.32 -1.20 -1.01 -0.63 -0.22 -0.06 3.02 3.25 3.44 3.63 3.81 3.99 4.20 4.33
0.2 of the way from Y to Γ: -1.46 -1.30 -1.23 -0.98 -0.70 -0.45 -0.21 -0.02 2.37 2.77 3.08 3.24 3.47 3.68 3.74 3.94
0.4 of the way from Y to Γ: -1.45 -1.30 -1.23 -0.98 -0.70 -0.45 -0.22 -0.02 2.35 2.80 3.08 3.25 3.48 3.67 3.74 3.93
0.6 of the way from Y to Γ: -1.44 -1.30 -1.22 -0.98 -0.71 -0.45 -0.24 -0.01 2.33 2.83 3.08 3.25 3.51 3.66 3.74 3.93
0.8 of the way from Y to Γ: -1.43 -1.29 -1.22 -0.98 -0.71 -0.44 -0.25 -0.01 2.32 2.85 3.08 3.25 3.54 3.65 3.73 3.92
0.2 of the way from Γ to Z: -1.43 -1.29 -1.23 -0.98 -0.72 -0.44 -0.25 -0.02 2.36 2.89 3.10 3.25 3.55 3.64 3.74 3.93
0.4 of the way from Γ to Z: -1.43 -1.28 -1.23 -0.97 -0.73 -0.44 -0.27 -0.04 2.46 2.95 3.15 3.25 3.52 3.64 3.77 3.92
0.6 of the way from Γ to Z: -1.43 -1.27 -1.24 -0.97 -0.74 -0.44 -0.28 -0.07 2.59 3.01 3.22 3.30 3.50 3.65 3.81 3.86
0.8 of the way from Γ to Z: -1.43 -1.26 -1.24 -0.97 -0.75 -0.45 -0.29 -0.09 2.69 3.04 3.22 3.43 3.50 3.65 3.79 3.87
0.2 of the way from R_2 to Γ: -1.61 -1.46 -1.35 -1.18 -1.01 -0.65 -0.23 -0.07 2.95 3.32 3.57 3.65 3.83 3.97 4.13 4.30
0.4 of the way from R_2 to Γ: -1.56 -1.49 -1.33 -1.24 -0.96 -0.61 -0.25 -0.05 2.96 3.21 3.39 3.60 3.78 3.92 4.04 4.15
0.6 of the way from R_2 to Γ: -1.50 -1.41 -1.30 -1.13 -0.81 -0.65 -0.24 -0.02 2.84 3.06 3.29 3.47 3.60 3.78 3.82 4.07
0.8 of the way from R_2 to Γ: -1.45 -1.32 -1.28 -0.97 -0.74 -0.57 -0.24 0.00 2.47 2.99 3.15 3.29 3.59 3.67 3.78 3.89
0.2 of the way from Γ to T_2: -1.43 -1.29 -1.22 -0.98 -0.72 -0.44 -0.25 -0.02 2.36 2.88 3.10 3.25 3.54 3.65 3.76 3.92
0.4 of the way from Γ to T_2: -1.43 -1.29 -1.22 -0.97 -0.73 -0.45 -0.26 -0.04 2.48 2.93 3.14 3.27 3.51 3.65 3.80 3.93
0.6 of the way from Γ to T_2: -1.43 -1.29 -1.23 -0.97 -0.73 -0.46 -0.27 -0.07 2.62 2.98 3.18 3.34 3.50 3.64 3.77 3.94
0.8 of the way from Γ to T_2: -1.42 -1.29 -1.23 -0.97 -0.74 -0.47 -0.27 -0.10 2.72 3.02 3.20 3.47 3.53 3.62 3.73 3.93
0.2 of the way from U_2 to Γ: -1.62 -1.45 -1.35 -1.18 -0.97 -0.67 -0.23 -0.07 2.98 3.32 3.53 3.63 3.82 3.97 4.20 4.24
0.4 of the way from U_2 to Γ: -1.58 -1.45 -1.35 -1.23 -0.95 -0.62 -0.25 -0.05 3.00 3.19 3.37 3.61 3.75 3.92 4.04 4.12
0.6 of the way from U_2 to Γ: -1.50 -1.40 -1.30 -1.12 -0.82 -0.65 -0.24 -0.02 2.83 3.10 3.26 3.48 3.59 3.78 3.86 4.04
0.8 of the way from U_2 to Γ: -1.45 -1.33 -1.27 -0.97 -0.74 -0.57 -0.23 0.00 2.46 3.00 3.15 3.28 3.57 3.70 3.78 3.89
0.2 of the way from Γ to V_2: -1.44 -1.34 -1.26 -0.97 -0.73 -0.58 -0.23 -0.02 2.47 2.96 3.17 3.28 3.57 3.70 3.77 3.90
0.4 of the way from Γ to V_2: -1.47 -1.41 -1.30 -1.13 -0.83 -0.65 -0.24 -0.07 2.83 3.12 3.21 3.48 3.62 3.73 3.84 4.05
0.6 of the way from Γ to V_2: -1.56 -1.50 -1.32 -1.22 -0.97 -0.61 -0.24 -0.09 2.99 3.27 3.28 3.55 3.78 3.94 4.05 4.14
0.8 of the way from Γ to V_2: -1.61 -1.55 -1.31 -1.19 -1.01 -0.62 -0.22 -0.07 2.99 3.30 3.40 3.62 3.85 4.06 4.10 4.32
The bands nearest the valence top, in eV from it, for the down spin:
Γ: -3.33 -3.18 -3.03 -2.87 -2.77 -2.65 -2.51 -2.31 1.95 2.02 2.22 2.41 2.57 2.65 2.73 2.78
X: -3.31 -3.29 -3.19 -3.12 -3.02 -3.00 -2.80 -2.54 2.21 2.48 2.61 2.65 2.71 2.78 2.80 2.90
Y: -3.28 -3.19 -3.09 -2.83 -2.74 -2.70 -2.51 -2.30 1.98 2.03 2.17 2.45 2.60 2.62 2.73 2.84
Z: -3.35 -3.32 -3.25 -3.12 -3.09 -2.81 -2.59 -2.58 2.06 2.08 2.14 2.38 2.65 2.76 2.79 2.87
R_2: -3.38 -3.24 -3.18 -3.12 -3.03 -2.82 -2.61 -2.48 2.38 2.38 2.56 2.67 2.73 2.79 2.86 2.91
T_2: -3.37 -3.36 -3.25 -3.10 -3.08 -2.81 -2.66 -2.51 2.04 2.08 2.17 2.36 2.69 2.70 2.84 2.85
U_2: -3.38 -3.23 -3.18 -3.15 -2.95 -2.87 -2.59 -2.49 2.37 2.40 2.54 2.66 2.73 2.80 2.86 2.88
V_2: -3.31 -3.29 -3.23 -3.14 -3.04 -2.95 -2.79 -2.55 2.19 2.54 2.55 2.64 2.75 2.78 2.84 2.92
0.2 of the way from Γ to X: -3.33 -3.20 -3.07 -2.90 -2.81 -2.67 -2.61 -2.35 2.04 2.08 2.25 2.42 2.57 2.66 2.73 2.80
0.4 of the way from Γ to X: -3.39 -3.24 -3.14 -2.97 -2.93 -2.83 -2.69 -2.43 2.16 2.26 2.31 2.44 2.57 2.65 2.78 2.82
0.6 of the way from Γ to X: -3.46 -3.28 -3.18 -3.08 -3.02 -2.91 -2.74 -2.51 2.22 2.38 2.43 2.51 2.60 2.67 2.83 2.90
0.8 of the way from Γ to X: -3.36 -3.30 -3.21 -3.12 -3.03 -2.96 -2.78 -2.54 2.22 2.43 2.59 2.59 2.69 2.72 2.86 2.88
0.2 of the way from Y to Γ: -3.28 -3.19 -3.09 -2.83 -2.75 -2.69 -2.51 -2.30 1.97 2.03 2.17 2.45 2.59 2.63 2.73 2.83
0.4 of the way from Y to Γ: -3.29 -3.19 -3.08 -2.84 -2.75 -2.68 -2.51 -2.30 1.97 2.02 2.19 2.44 2.59 2.63 2.73 2.81
0.6 of the way from Y to Γ: -3.31 -3.18 -3.06 -2.85 -2.76 -2.67 -2.51 -2.31 1.96 2.02 2.20 2.42 2.58 2.64 2.73 2.80
0.8 of the way from Y to Γ: -3.33 -3.18 -3.04 -2.86 -2.77 -2.66 -2.51 -2.31 1.95 2.02 2.21 2.41 2.58 2.65 2.73 2.79
0.2 of the way from Γ to Z: -3.33 -3.19 -3.05 -2.87 -2.79 -2.67 -2.52 -2.34 1.96 2.03 2.21 2.41 2.58 2.68 2.73 2.79
0.4 of the way from Γ to Z: -3.34 -3.21 -3.09 -2.90 -2.86 -2.70 -2.54 -2.42 2.00 2.05 2.20 2.40 2.60 2.71 2.74 2.82
0.6 of the way from Γ to Z: -3.36 -3.26 -3.14 -3.05 -2.86 -2.76 -2.57 -2.51 2.03 2.07 2.17 2.39 2.63 2.74 2.75 2.85
0.8 of the way from Γ to Z: -3.40 -3.31 -3.22 -3.15 -2.95 -2.80 -2.59 -2.56 2.05 2.08 2.15 2.38 2.64 2.76 2.78 2.86
0.2 of the way from R_2 to Γ: -3.40 -3.27 -3.17 -3.13 -3.01 -2.82 -2.71 -2.48 2.31 2.39 2.52 2.61 2.66 2.77 2.88 2.92
0.4 of the way from R_2 to Γ: -3.43 -3.25 -3.18 -3.10 -3.04 -2.89 -2.78 -2.48 2.23 2.37 2.45 2.49 2.59 2.68 2.80 2.87
0.6 of the way from R_2 to Γ: -3.37 -3.28 -3.15 -3.03 -2.99 -2.82 -2.70 -2.44 2.16 2.25 2.33 2.42 2.58 2.63 2.74 2.82
0.8 of the way from R_2 to Γ: -3.32 -3.20 -3.08 -2.92 -2.84 -2.68 -2.59 -2.36 2.05 2.07 2.25 2.41 2.58 2.64 2.74 2.81
0.2 of the way from Γ to T_2: -3.34 -3.18 -3.05 -2.86 -2.80 -2.67 -2.52 -2.34 1.96 2.03 2.21 2.40 2.58 2.68 2.73 2.79
0.4 of the way from Γ to T_2: -3.35 -3.20 -3.10 -2.90 -2.85 -2.71 -2.54 -2.42 1.99 2.06 2.19 2.39 2.61 2.71 2.77 2.80
0.6 of the way from Γ to T_2: -3.38 -3.24 -3.16 -3.05 -2.84 -2.77 -2.60 -2.48 2.02 2.08 2.17 2.37 2.65 2.71 2.80 2.84
0.8 of the way from Γ to T_2: -3.42 -3.33 -3.23 -3.14 -2.93 -2.82 -2.65 -2.51 2.03 2.08 2.17 2.36 2.68 2.70 2.82 2.87
0.2 of the way from U_2 to Γ: -3.38 -3.27 -3.24 -3.14 -2.95 -2.85 -2.69 -2.49 2.30 2.42 2.50 2.59 2.72 2.74 2.83 2.93
0.4 of the way from U_2 to Γ: -3.39 -3.27 -3.22 -3.14 -3.04 -2.89 -2.77 -2.48 2.22 2.39 2.45 2.50 2.59 2.68 2.79 2.85
0.6 of the way from U_2 to Γ: -3.39 -3.24 -3.14 -3.06 -2.98 -2.83 -2.71 -2.43 2.16 2.25 2.32 2.45 2.59 2.64 2.73 2.81
0.8 of the way from U_2 to Γ: -3.32 -3.19 -3.09 -2.92 -2.84 -2.67 -2.60 -2.36 2.05 2.07 2.24 2.43 2.59 2.65 2.72 2.80
0.2 of the way from Γ to V_2: -3.33 -3.19 -3.08 -2.90 -2.82 -2.68 -2.60 -2.34 2.03 2.09 2.23 2.44 2.57 2.69 2.71 2.79
0.4 of the way from Γ to V_2: -3.40 -3.20 -3.13 -2.98 -2.93 -2.85 -2.67 -2.44 2.16 2.26 2.30 2.48 2.56 2.67 2.75 2.83
0.6 of the way from Γ to V_2: -3.42 -3.27 -3.14 -3.11 -3.02 -2.94 -2.74 -2.52 2.21 2.41 2.44 2.49 2.60 2.67 2.80 2.93
0.8 of the way from Γ to V_2: -3.34 -3.30 -3.20 -3.13 -3.02 -2.97 -2.78 -2.54 2.21 2.47 2.53 2.59 2.70 2.74 2.83 2.92
The density of states per eV and atom, smeared by 0.1 eV, against the energy in eV from the valence top. An orbital's share counts only what lies in the atoms' spheres. Energies with no states are left out. Columns: total, C p, N p, O p, Mn d, Y d, up, down.
-8.0: 0.12 0.01 0.02 0.02 0.00 0.00 0.01 0.11
-7.8: 0.02 0.00 0.00 0.00 0.00 0.00 0.01 0.01
-7.6: 0.15 0.02 0.06 0.01 0.01 0.00 0.14 0.01
-7.4: 0.35 0.06 0.13 0.02 0.01 0.01 0.26 0.10
-7.2: 0.46 0.08 0.16 0.03 0.01 0.01 0.25 0.21
-7.0: 0.40 0.08 0.14 0.03 0.01 0.01 0.12 0.28
-6.8: 0.33 0.07 0.11 0.02 0.01 0.00 0.17 0.16
-6.6: 0.26 0.06 0.08 0.02 0.01 0.00 0.12 0.15
-6.4: 0.13 0.03 0.04 0.01 0.00 0.00 0.02 0.12
-6.2: 0.12 0.01 0.02 0.04 0.01 0.00 0.08 0.04
-6.0: 0.32 0.01 0.01 0.15 0.02 0.01 0.28 0.03
-5.8: 0.47 0.01 0.01 0.24 0.03 0.02 0.30 0.17
-5.6: 0.56 0.01 0.01 0.29 0.05 0.03 0.36 0.20
-5.4: 0.73 0.01 0.02 0.39 0.06 0.03 0.41 0.32
-5.2: 0.74 0.01 0.02 0.40 0.06 0.04 0.44 0.30
-5.0: 0.74 0.01 0.02 0.40 0.07 0.04 0.44 0.30
-4.8: 0.83 0.01 0.02 0.45 0.07 0.04 0.44 0.39
-4.6: 0.78 0.01 0.02 0.42 0.07 0.04 0.42 0.36
-4.4: 0.74 0.01 0.03 0.40 0.06 0.04 0.36 0.38
-4.2: 0.80 0.00 0.03 0.44 0.07 0.04 0.38 0.42
-4.0: 0.77 0.00 0.05 0.42 0.06 0.03 0.37 0.40
-3.8: 0.80 0.00 0.06 0.43 0.07 0.03 0.38 0.42
-3.6: 0.78 0.00 0.07 0.41 0.07 0.02 0.38 0.40
-3.4: 0.68 0.00 0.07 0.35 0.06 0.02 0.30 0.38
-3.2: 0.60 0.00 0.08 0.30 0.05 0.02 0.23 0.38
-3.0: 0.45 0.00 0.08 0.20 0.04 0.01 0.16 0.29
-2.8: 0.43 0.00 0.08 0.11 0.13 0.01 0.18 0.25
-2.6: 0.49 0.00 0.07 0.09 0.22 0.01 0.30 0.19
-2.4: 0.52 0.00 0.04 0.08 0.30 0.01 0.42 0.11
-2.2: 0.47 0.00 0.01 0.06 0.32 0.01 0.46 0.01
-2.0: 0.44 0.00 0.02 0.06 0.30 0.01 0.44 0.00
-1.8: 0.31 0.00 0.02 0.05 0.20 0.00 0.31 0.00
-1.6: 0.19 0.00 0.01 0.03 0.12 0.00 0.19 0.00
-1.4: 0.26 0.00 0.01 0.05 0.15 0.00 0.26 0.00
-1.2: 0.22 0.00 0.01 0.04 0.13 0.00 0.22 0.00
-1.0: 0.15 0.00 0.01 0.03 0.08 0.00 0.15 0.00
-0.8: 0.10 0.00 0.01 0.02 0.06 0.00 0.10 0.00
-0.6: 0.15 0.00 0.01 0.03 0.09 0.00 0.15 0.00
-0.4: 0.06 0.00 0.00 0.01 0.03 0.00 0.06 0.00
-0.2: 0.19 0.00 0.01 0.04 0.10 0.00 0.19 0.00
0.0: 0.13 0.00 0.01 0.03 0.07 0.00 0.13 0.00
0.2: 0.01 0.00 0.00 0.00 0.00 0.00 0.01 0.00
2.0: 0.08 0.00 0.00 0.00 0.05 0.00 0.00 0.08
2.2: 0.22 0.01 0.00 0.01 0.12 0.01 0.00 0.22
2.4: 0.28 0.01 0.00 0.01 0.15 0.02 0.01 0.28
2.6: 0.41 0.02 0.01 0.02 0.21 0.03 0.03 0.38
2.8: 0.51 0.03 0.01 0.02 0.27 0.04 0.05 0.47
3.0: 0.66 0.04 0.01 0.04 0.32 0.07 0.14 0.52
3.2: 0.65 0.05 0.01 0.05 0.28 0.08 0.20 0.45
3.4: 0.61 0.05 0.01 0.05 0.25 0.09 0.17 0.44
3.6: 0.62 0.05 0.01 0.05 0.21 0.11 0.23 0.39
3.8: 0.60 0.05 0.02 0.05 0.17 0.12 0.25 0.35
4.0: 0.57 0.04 0.02 0.04 0.14 0.14 0.25 0.32
4.2: 0.60 0.04 0.02 0.04 0.14 0.17 0.25 0.35
4.4: 0.59 0.04 0.02 0.04 0.13 0.19 0.24 0.35
4.6: 0.54 0.03 0.02 0.04 0.07 0.22 0.26 0.28
4.8: 0.58 0.03 0.02 0.04 0.06 0.26 0.28 0.30
5.0: 0.57 0.02 0.01 0.04 0.05 0.26 0.28 0.30
5.2: 0.60 0.02 0.02 0.04 0.05 0.28 0.29 0.31
5.4: 0.61 0.02 0.02 0.04 0.05 0.30 0.26 0.35
5.6: 0.59 0.02 0.02 0.04 0.04 0.29 0.28 0.31
5.8: 0.54 0.02 0.02 0.04 0.03 0.26 0.27 0.27
6.0: 0.54 0.02 0.03 0.04 0.03 0.25 0.24 0.30
6.2: 0.49 0.02 0.03 0.04 0.03 0.21 0.21 0.29
6.4: 0.45 0.02 0.03 0.04 0.02 0.19 0.23 0.22
6.6: 0.43 0.01 0.03 0.04 0.02 0.19 0.21 0.23
6.8: 0.42 0.01 0.02 0.04 0.02 0.18 0.21 0.20
7.0: 0.43 0.01 0.02 0.04 0.01 0.18 0.21 0.21
7.2: 0.38 0.01 0.02 0.04 0.01 0.16 0.21 0.18
7.4: 0.43 0.01 0.03 0.04 0.01 0.16 0.22 0.21
7.6: 0.39 0.01 0.03 0.04 0.01 0.14 0.21 0.18
7.8: 0.30 0.01 0.02 0.03 0.01 0.09 0.13 0.17
8.0: 0.27 0.01 0.01 0.03 0.01 0.07 0.11 0.15
8.2: 0.29 0.01 0.02 0.03 0.01 0.08 0.12 0.16
8.4: 0.29 0.01 0.02 0.03 0.01 0.08 0.14 0.15
8.6: 0.29 0.01 0.02 0.03 0.01 0.05 0.15 0.14
8.8: 0.25 0.00 0.01 0.03 0.01 0.03 0.13 0.12
9.0: 0.24 0.00 0.01 0.03 0.01 0.03 0.12 0.12
9.2: 0.26 0.00 0.01 0.03 0.01 0.03 0.15 0.11
9.4: 0.25 0.00 0.01 0.03 0.01 0.03 0.13 0.13
9.6: 0.29 0.01 0.01 0.03 0.01 0.03 0.15 0.14
9.8: 0.30 0.01 0.01 0.03 0.01 0.03 0.16 0.14
10.0: 0.32 0.01 0.01 0.03 0.01 0.03 0.16 0.16
10.2: 0.31 0.01 0.01 0.03 0.01 0.02 0.16 0.15
10.4: 0.33 0.01 0.02 0.03 0.01 0.02 0.17 0.16
10.6: 0.33 0.01 0.02 0.03 0.01 0.02 0.18 0.15
10.8: 0.33 0.01 0.02 0.03 0.01 0.02 0.17 0.16
11.0: 0.33 0.01 0.02 0.03 0.01 0.02 0.17 0.16
11.2: 0.29 0.01 0.02 0.03 0.01 0.02 0.15 0.15
11.4: 0.31 0.01 0.02 0.03 0.01 0.02 0.17 0.15
11.6: 0.36 0.01 0.02 0.03 0.01 0.02 0.18 0.18
11.8: 0.35 0.01 0.02 0.03 0.01 0.02 0.14 0.21

S3, an ordered state, has 28 atoms in the cell that was calculated.
Its relaxation, from the learned potential's structure, with the volume in Å³/atom, the pressure in GPa, the largest force in eV/Å and the energy in meV/atom above the last step's:
12.348 +0.04 0.264 +1.38
12.345 -0.08 0.263 +0.45
12.361 +0.11 0.126 +0.48
12.365 +0.06 0.094 +0.02
12.365 +0.01 0.015 0.00
Relaxed:
P2; a 7.549, b 3.617, c 13.104, α 90.0, β 104.6, γ 90.0
Y 2e 0.864 0.730 0.147
Y 2e 0.162 0.258 0.358
Mn 2e 0.197 0.163 0.084
Mn 2e 0.823 0.718 0.412
C 2e 0.477 0.568 0.239
C 1c 0.500 0.221 0.000
C 1d 0.500 0.780 0.500
N 2e 0.664 0.221 0.043
N 2e 0.667 0.780 0.519
O 2e 0.647 0.667 0.255
O 1a 0.000 0.767 0.000
O 2e 0.998 0.755 0.324
O 2e 0.361 0.665 0.153
O 2e 0.035 0.236 0.182
O 2e 0.429 0.368 0.308
O 1b 0.000 0.274 0.500
Y has 7 N/O at 2.17–2.60 Å; Mn has 4 or 5 N/O at 1.97–2.25 Å; C has 2 or 3 N/O at 1.22–1.30 Å.
By those neighbours, the Y polyhedra share corners and edges with one another and form sheets; the Mn polyhedra share corners with one another and form isolated groups and chains; no two C share an anion. All the bonds between cations and anions together form a three-dimensional network.

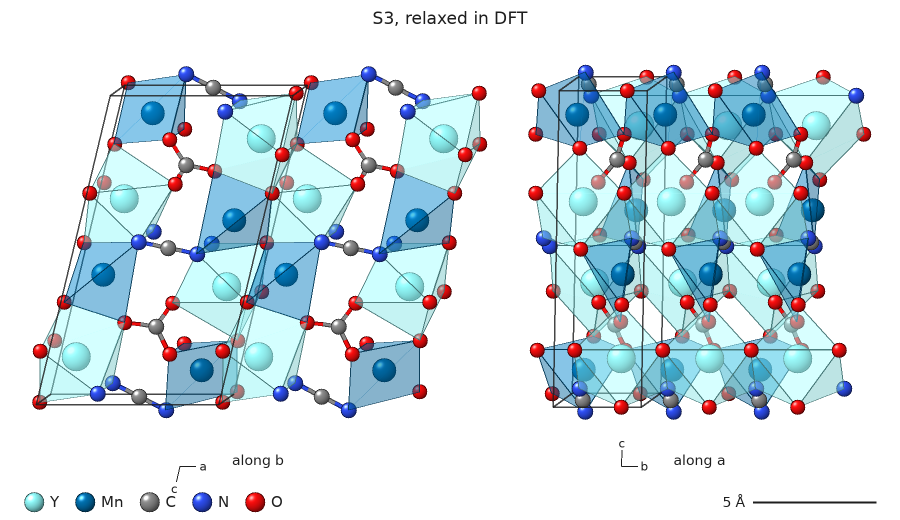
S3, relaxed in DFT, seen along b (left) and along a (right), with its conventional cell outlined. Polyhedra are drawn round Y and Mn.

Volume 12.37 Å³/atom. Energy +1.5 meV/atom above DFT's lowest, where the learned potential had +1.4 above its own lowest of these.
On the final k-mesh, 6×3×2, the largest force is 0.015 eV/Å.
The gap is 1.28 eV, and the smallest direct one 2.67 eV.
The valence top lies at A in the up spin, and is, by the weights at the k-mesh's own edge, 60% Mn d, 25% O p and 9% N p. Its inverse masses along x, y and z are 0.19, 1.57 and 0.01 per electron mass.
The conduction bottom lies at Γ in the down spin, and is, by the weights at the k-mesh's own edge, 84% Mn d and 3% O s. Its inverse masses along x, y and z are 0.92, 0.22 and 0.08 per electron mass.
The net moment's size is 20.00 μB for the 28 atoms, with O 0.01 to 0.21 and Mn 4.32 to 4.36 in the atoms' spheres.
The relaxation and the bands in r²SCAN+rVV10 took 1731 s on 60 CPU cores (Intel(R) Xeon(R) Processor).
The bands nearest the valence top, in eV from it, for the up spin:
Γ: -1.72 -1.64 -1.60 -1.32 -1.18 -0.64 -0.40 -0.35 2.51 3.00 3.43 3.43 3.59 3.81 3.82 3.88
Z: -1.93 -1.92 -1.68 -1.38 -0.97 -0.44 -0.17 -0.01 2.74 2.85 3.22 3.31 3.74 3.89 4.15 4.33
D: -1.92 -1.90 -1.67 -1.37 -0.97 -0.49 -0.14 0.00 2.67 3.02 3.05 3.49 3.67 3.76 4.19 4.21
B: -1.75 -1.64 -1.58 -1.29 -1.20 -0.62 -0.40 -0.37 2.78 2.78 3.40 3.45 3.58 3.71 3.72 3.83
A: -1.82 -1.76 -1.61 -1.37 -1.17 -0.52 -0.23 0.09 2.76 2.86 3.26 3.30 3.48 3.58 3.88 3.93
E: -1.95 -1.77 -1.71 -1.28 -0.68 -0.52 -0.41 -0.23 3.01 3.14 3.41 3.51 3.81 3.87 3.99 4.27
C_2: -1.95 -1.77 -1.71 -1.28 -0.67 -0.52 -0.42 -0.23 2.99 3.18 3.43 3.46 3.72 3.97 4.10 4.13
Y_2: -1.82 -1.80 -1.63 -1.37 -1.14 -0.51 -0.24 0.09 2.76 2.87 3.12 3.25 3.44 3.75 3.85 3.89
0.5 of the way from Γ to Z: -1.83 -1.69 -1.65 -1.61 -0.75 -0.60 -0.38 -0.18 2.80 2.97 3.38 3.50 3.62 3.85 3.96 4.13
0.5 of the way from Z to D: -1.93 -1.91 -1.68 -1.38 -0.97 -0.47 -0.15 0.00 2.70 2.92 3.14 3.40 3.72 3.82 4.17 4.25
0.5 of the way from D to B: -1.75 -1.72 -1.67 -1.64 -0.76 -0.59 -0.39 -0.18 2.81 3.08 3.20 3.50 3.70 3.84 3.98 4.02
0.5 of the way from B to Γ: -1.73 -1.64 -1.59 -1.31 -1.19 -0.63 -0.40 -0.36 2.59 2.95 3.40 3.46 3.59 3.74 3.79 3.83
0.5 of the way from Γ to A: -1.75 -1.72 -1.62 -1.34 -1.18 -0.51 -0.41 -0.11 2.68 3.08 3.20 3.37 3.54 3.63 3.74 3.85
0.5 of the way from A to E: -1.82 -1.79 -1.69 -1.61 -0.75 -0.52 -0.41 -0.03 2.87 3.04 3.33 3.49 3.74 3.83 4.00 4.02
0.5 of the way from E to Z: -1.96 -1.87 -1.68 -1.33 -0.87 -0.45 -0.29 -0.10 2.84 3.02 3.31 3.42 3.72 3.88 4.03 4.31
0.5 of the way from Z to C_2: -1.95 -1.87 -1.68 -1.32 -0.87 -0.46 -0.29 -0.10 2.85 2.99 3.36 3.37 3.81 3.87 4.03 4.21
0.5 of the way from C_2 to Y_2: -1.89 -1.74 -1.70 -1.61 -0.76 -0.50 -0.41 -0.04 2.87 3.09 3.23 3.56 3.71 3.79 4.00 4.06
0.5 of the way from Y_2 to Γ: -1.75 -1.69 -1.63 -1.33 -1.18 -0.50 -0.41 -0.11 2.69 3.00 3.18 3.34 3.57 3.66 3.82 3.86
The bands nearest the valence top, in eV from it, for the down spin:
Γ: -3.35 -3.09 -3.02 -3.00 -2.82 -2.75 -2.63 -2.53 1.37 2.04 2.28 2.47 2.55 2.64 2.67 2.84
Z: -3.31 -3.28 -3.18 -2.99 -2.96 -2.80 -2.71 -2.70 1.85 2.18 2.26 2.43 2.54 2.58 2.69 2.83
D: -3.33 -3.22 -3.14 -3.07 -2.90 -2.78 -2.70 -2.69 1.82 2.21 2.24 2.40 2.56 2.62 2.68 2.83
B: -3.25 -3.09 -3.04 -2.96 -2.87 -2.72 -2.67 -2.57 1.38 2.07 2.28 2.50 2.54 2.64 2.66 2.86
A: -3.39 -3.28 -2.86 -2.82 -2.68 -2.67 -2.60 -2.36 1.43 2.08 2.29 2.30 2.52 2.66 2.67 2.69
E: -3.29 -3.27 -3.22 -3.13 -3.06 -3.05 -2.77 -2.71 2.24 2.28 2.45 2.53 2.55 2.68 2.73 2.78
C_2: -3.30 -3.25 -3.23 -3.13 -3.12 -3.07 -2.75 -2.71 2.24 2.28 2.50 2.53 2.54 2.58 2.74 2.75
Y_2: -3.37 -3.31 -3.15 -2.81 -2.66 -2.66 -2.49 -2.36 1.43 2.09 2.28 2.31 2.49 2.63 2.68 2.71
0.5 of the way from Γ to Z: -3.24 -3.11 -3.10 -2.97 -2.92 -2.89 -2.79 -2.61 1.85 2.18 2.20 2.42 2.55 2.62 2.63 2.76
0.5 of the way from Z to D: -3.35 -3.24 -3.16 -3.04 -2.92 -2.79 -2.71 -2.69 1.83 2.20 2.25 2.40 2.56 2.59 2.69 2.83
0.5 of the way from D to B: -3.24 -3.10 -3.06 -3.05 -2.91 -2.89 -2.73 -2.63 1.85 2.20 2.22 2.40 2.55 2.59 2.67 2.76
0.5 of the way from B to Γ: -3.24 -3.09 -3.05 -2.99 -2.84 -2.74 -2.65 -2.55 1.38 2.06 2.28 2.49 2.55 2.64 2.67 2.85
0.5 of the way from Γ to A: -3.27 -3.21 -3.10 -2.83 -2.75 -2.68 -2.61 -2.44 1.40 2.06 2.27 2.45 2.52 2.58 2.67 2.78
0.5 of the way from A to E: -3.32 -3.32 -3.15 -3.10 -2.86 -2.75 -2.67 -2.64 1.88 2.10 2.36 2.49 2.57 2.61 2.68 2.73
0.5 of the way from E to Z: -3.32 -3.30 -3.19 -3.11 -2.98 -2.92 -2.77 -2.67 2.05 2.21 2.34 2.49 2.59 2.62 2.69 2.76
0.5 of the way from Z to C_2: -3.31 -3.26 -3.17 -3.08 -3.03 -2.94 -2.73 -2.70 2.03 2.26 2.31 2.52 2.53 2.64 2.69 2.77
0.5 of the way from C_2 to Y_2: -3.37 -3.29 -3.09 -2.94 -2.83 -2.83 -2.71 -2.65 1.87 2.11 2.37 2.44 2.57 2.64 2.66 2.76
0.5 of the way from Y_2 to Γ: -3.28 -3.25 -3.22 -2.82 -2.79 -2.69 -2.55 -2.43 1.40 2.07 2.27 2.44 2.51 2.59 2.67 2.78
The density of states per eV and atom, smeared by 0.1 eV, against the energy in eV from the valence top. An orbital's share counts only what lies in the atoms' spheres. Energies with no states are left out. Columns: total, C p, N p, O p, Mn d, Y d, up, down.
-8.0: 0.23 0.04 0.05 0.06 0.01 0.00 0.14 0.09
-7.8: 0.16 0.03 0.05 0.02 0.01 0.00 0.08 0.08
-7.6: 0.18 0.03 0.07 0.01 0.00 0.00 0.06 0.12
-7.4: 0.29 0.06 0.10 0.02 0.01 0.01 0.22 0.07
-7.2: 0.45 0.09 0.16 0.03 0.01 0.01 0.20 0.25
-7.0: 0.41 0.09 0.13 0.03 0.01 0.01 0.20 0.21
-6.8: 0.30 0.07 0.10 0.02 0.00 0.01 0.12 0.18
-6.6: 0.18 0.04 0.06 0.01 0.00 0.00 0.06 0.12
-6.4: 0.08 0.02 0.03 0.00 0.00 0.00 0.03 0.05
-6.2: 0.09 0.01 0.01 0.03 0.01 0.00 0.07 0.02
-6.0: 0.24 0.00 0.01 0.10 0.02 0.01 0.23 0.00
-5.8: 0.36 0.00 0.01 0.17 0.03 0.02 0.30 0.05
-5.6: 0.56 0.01 0.01 0.27 0.05 0.03 0.31 0.25
-5.4: 0.72 0.01 0.01 0.36 0.07 0.04 0.41 0.32
-5.2: 0.67 0.01 0.01 0.35 0.08 0.03 0.49 0.18
-5.0: 0.78 0.01 0.02 0.42 0.07 0.04 0.41 0.37
-4.8: 0.77 0.01 0.02 0.41 0.08 0.04 0.40 0.38
-4.6: 0.70 0.01 0.02 0.37 0.07 0.04 0.37 0.33
-4.4: 0.73 0.01 0.03 0.39 0.06 0.04 0.35 0.38
-4.2: 0.90 0.01 0.04 0.50 0.07 0.03 0.42 0.49
-4.0: 0.85 0.01 0.04 0.48 0.06 0.03 0.37 0.48
-3.8: 0.78 0.01 0.05 0.43 0.06 0.03 0.39 0.39
-3.6: 0.73 0.00 0.07 0.36 0.06 0.03 0.33 0.39
-3.4: 0.68 0.00 0.11 0.29 0.07 0.03 0.30 0.38
-3.2: 0.68 0.00 0.12 0.28 0.08 0.02 0.30 0.38
-3.0: 0.66 0.00 0.10 0.26 0.13 0.02 0.33 0.33
-2.8: 0.62 0.00 0.06 0.27 0.15 0.01 0.28 0.34
-2.6: 0.67 0.00 0.04 0.21 0.29 0.01 0.42 0.24
-2.4: 0.59 0.00 0.03 0.10 0.38 0.01 0.55 0.04
-2.2: 0.47 0.00 0.02 0.07 0.30 0.01 0.46 0.00
-2.0: 0.37 0.00 0.02 0.07 0.23 0.01 0.37 0.00
-1.8: 0.36 0.00 0.02 0.07 0.22 0.00 0.36 0.00
-1.6: 0.22 0.00 0.01 0.04 0.14 0.00 0.22 0.00
-1.4: 0.10 0.00 0.00 0.02 0.06 0.00 0.10 0.00
-1.2: 0.04 0.00 0.00 0.01 0.03 0.00 0.04 0.00
-1.0: 0.04 0.00 0.00 0.01 0.02 0.00 0.04 0.00
-0.8: 0.10 0.00 0.00 0.02 0.05 0.00 0.10 0.00
-0.6: 0.12 0.00 0.00 0.03 0.07 0.00 0.12 0.00
-0.4: 0.23 0.00 0.01 0.06 0.13 0.00 0.23 0.00
-0.2: 0.10 0.00 0.01 0.02 0.06 0.00 0.10 0.00
0.0: 0.09 0.00 0.01 0.02 0.05 0.00 0.09 0.00
0.2: 0.01 0.00 0.00 0.00 0.00 0.00 0.01 0.00
1.4: 0.03 0.00 0.00 0.00 0.01 0.00 0.00 0.03
1.6: 0.05 0.00 0.00 0.00 0.03 0.00 0.00 0.05
1.8: 0.03 0.00 0.00 0.00 0.01 0.00 0.00 0.03
2.0: 0.10 0.00 0.00 0.00 0.06 0.01 0.00 0.10
2.2: 0.24 0.01 0.00 0.01 0.13 0.01 0.00 0.24
2.4: 0.33 0.01 0.00 0.01 0.19 0.02 0.00 0.33
2.6: 0.44 0.02 0.01 0.02 0.25 0.03 0.03 0.41
2.8: 0.62 0.03 0.01 0.03 0.31 0.05 0.14 0.47
3.0: 0.64 0.04 0.01 0.03 0.33 0.06 0.14 0.50
3.2: 0.62 0.04 0.01 0.04 0.31 0.06 0.14 0.48
3.4: 0.62 0.05 0.01 0.04 0.25 0.09 0.21 0.41
3.6: 0.53 0.04 0.01 0.04 0.15 0.12 0.20 0.33
3.8: 0.58 0.06 0.02 0.04 0.12 0.15 0.29 0.30
4.0: 0.61 0.06 0.02 0.04 0.11 0.18 0.28 0.32
4.2: 0.57 0.05 0.02 0.04 0.10 0.18 0.23 0.34
4.4: 0.63 0.05 0.02 0.05 0.10 0.20 0.28 0.35
4.6: 0.52 0.03 0.01 0.04 0.08 0.18 0.24 0.28
4.8: 0.55 0.03 0.02 0.05 0.08 0.21 0.24 0.32
5.0: 0.60 0.03 0.02 0.05 0.07 0.25 0.27 0.33
5.2: 0.54 0.02 0.02 0.05 0.06 0.22 0.22 0.32
5.4: 0.45 0.02 0.02 0.03 0.04 0.19 0.19 0.26
5.6: 0.41 0.01 0.02 0.03 0.03 0.17 0.21 0.21
5.8: 0.44 0.01 0.02 0.03 0.02 0.19 0.22 0.23
6.0: 0.44 0.01 0.02 0.03 0.02 0.19 0.22 0.22
6.2: 0.44 0.01 0.02 0.03 0.02 0.19 0.19 0.25
6.4: 0.42 0.01 0.02 0.03 0.02 0.18 0.18 0.24
6.6: 0.39 0.01 0.02 0.03 0.01 0.17 0.21 0.18
6.8: 0.28 0.00 0.01 0.02 0.01 0.12 0.14 0.14

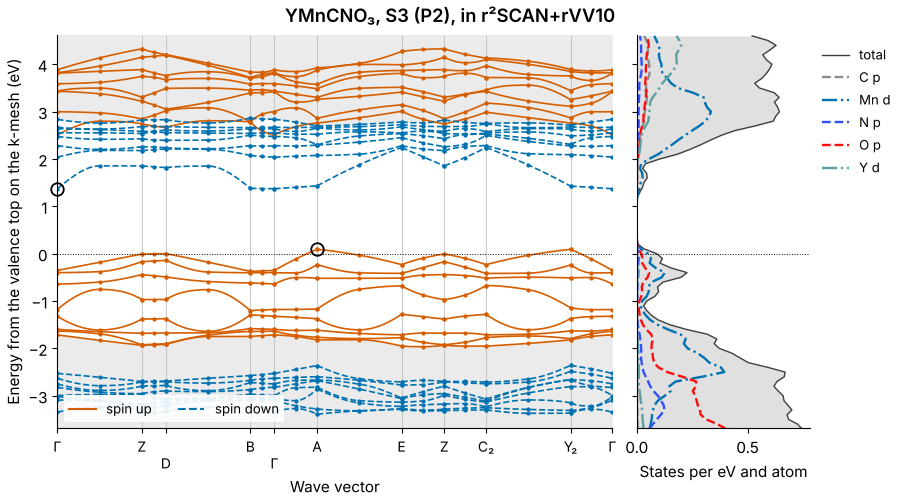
Bands and density of states of S3, in its cell of 28 atoms. The gap is 1.28 eV and indirect. The valence top lies at A with most weight on Mn d, and the conduction bottom at Γ with most on Mn d. Dots are calculated levels and lines join them in order of energy; only 16 bands round the valence top were kept for each spin, and any others lie in the grey areas. Rings mark the band edges.

S4, an ordered state, has 28 atoms in the cell that was calculated.
Its relaxation, from the learned potential's structure, with the volume in Å³/atom, the pressure in GPa, the largest force in eV/Å and the energy in meV/atom above the last step's:
12.325 +0.07 0.263 +1.15
12.296 -0.07 0.098 +0.15
12.305 +0.11 0.066 +0.09
12.309 +0.02 0.034 0.00
Relaxed:
P1; a 3.590, b 7.542, c 13.169, α 104.8, β 91.2, γ 91.0
Y 0.440 0.210 0.314
Y 0.942 0.908 0.104
Y 0.939 0.235 0.819
Y 0.440 0.932 0.610
Mn 0.876 0.878 0.380
Mn 0.395 0.247 0.049
Mn 0.491 0.894 0.874
Mn 0.990 0.261 0.542
C 0.257 0.594 0.223
C 0.941 0.571 0.462
C 0.622 0.548 0.700
C 0.440 0.571 0.962
N 0.957 0.407 0.418
N 0.924 0.735 0.505
N 0.439 0.404 0.942
N 0.441 0.738 0.982
O 0.353 0.424 0.206
O 0.445 0.072 0.462
O 0.446 0.075 0.138
O 0.362 0.710 0.309
O 0.934 0.036 0.280
O 0.055 0.643 0.154
O 0.824 0.499 0.769
O 0.939 0.072 0.962
O 0.947 0.105 0.644
O 0.529 0.718 0.717
O 0.435 0.067 0.786
O 0.515 0.432 0.614
Y has 7 N/O at 2.16–2.57 Å; Mn has 4 or 5 N/O at 1.97–2.31 Å; C has 2 or 3 N/O at 1.22–1.30 Å.
By those neighbours, the Y polyhedra share corners and edges with one another and form sheets; the Mn polyhedra share corners with one another and form isolated groups and chains; no two C share an anion. All the bonds between cations and anions together form a three-dimensional network.

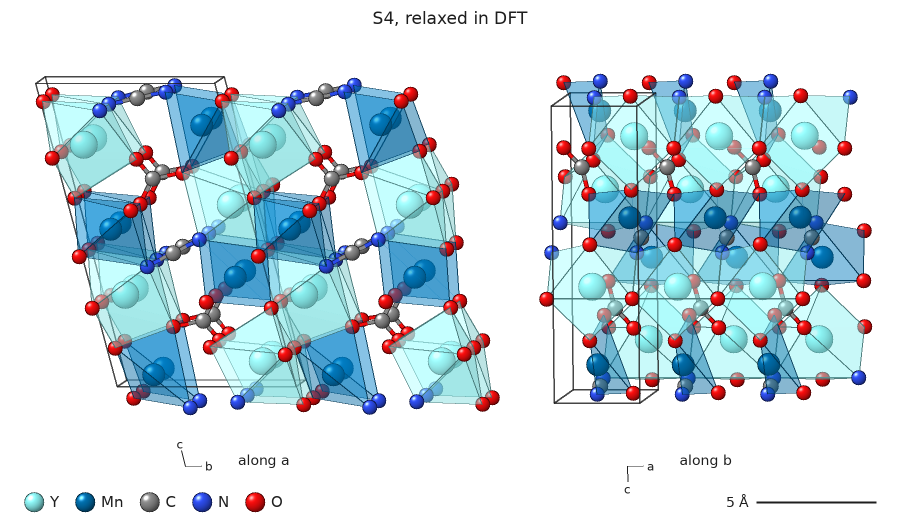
S4, relaxed in DFT, seen along a (left) and along b (right), with its conventional cell outlined. Polyhedra are drawn round Y and Mn.

Volume 12.31 Å³/atom. Energy +1.9 meV/atom above DFT's lowest, where the learned potential had +1.4 above its own lowest of these.
On the final k-mesh, 7×3×2, the largest force is 0.044 eV/Å.
The gap is 1.30 eV, and the smallest direct one 2.63 eV.
The valence top lies at Z in the up spin, and is, by the weights at the k-mesh's own edge, 60% Mn d, 26% O p and 8% N p. Its inverse masses along x, y and z are 0.32, 1.78 and 0.00 per electron mass.
The conduction bottom lies at Γ in the down spin, and is, by the weights at the k-mesh's own edge, 84% Mn d and 3% O s. Its inverse masses along x, y and z are 0.94, 0.16 and 0.09 per electron mass.
The net moment's size is 20.00 μB for the 28 atoms, with O 0.01 to 0.21 and Mn 4.32 to 4.37 in the atoms' spheres.
The relaxation and the bands in r²SCAN+rVV10 took 1536 s on 60 CPU cores (Intel(R) Xeon(R) Processor).
The bands nearest the valence top, in eV from it, for the up spin:
Γ: -1.79 -1.68 -1.45 -1.41 -0.90 -0.87 -0.60 -0.38 2.53 2.95 3.38 3.44 3.57 3.77 3.79 3.83
X: -2.01 -1.92 -1.72 -1.27 -0.94 -0.90 -0.13 0.01 2.70 2.84 3.14 3.46 3.65 3.74 4.10 4.36
Y: -1.83 -1.67 -1.44 -1.40 -0.91 -0.83 -0.62 -0.39 2.77 2.80 3.39 3.42 3.55 3.64 3.66 3.85
Z: -1.90 -1.80 -1.70 -1.35 -1.10 -0.75 -0.18 0.06 2.71 2.79 3.14 3.25 3.33 3.63 3.83 3.84
R_2: -2.00 -1.83 -1.78 -1.17 -0.68 -0.56 -0.55 -0.42 2.96 3.17 3.37 3.54 3.70 3.90 4.00 4.12
T_2: -1.88 -1.84 -1.66 -1.38 -1.10 -0.75 -0.17 0.06 2.73 2.76 3.22 3.24 3.54 3.59 3.69 3.83
U_2: -1.97 -1.83 -1.78 -1.19 -0.69 -0.59 -0.52 -0.41 2.95 3.17 3.39 3.46 3.80 3.89 3.99 4.07
V_2: -2.03 -1.94 -1.71 -1.16 -1.04 -0.92 -0.11 0.02 2.65 3.02 3.06 3.31 3.72 3.84 4.11 4.21
0.5 of the way from Γ to X: -1.88 -1.78 -1.71 -1.47 -0.84 -0.68 -0.53 -0.17 2.72 3.05 3.24 3.48 3.65 3.85 3.96 4.05
0.5 of the way from Y to Γ: -1.81 -1.67 -1.45 -1.40 -0.90 -0.85 -0.61 -0.38 2.61 2.92 3.38 3.44 3.58 3.68 3.73 3.83
0.5 of the way from Γ to Z: -1.84 -1.79 -1.55 -1.39 -1.04 -0.76 -0.38 -0.17 2.71 2.95 3.15 3.37 3.40 3.62 3.76 3.82
0.5 of the way from R_2 to Γ: -1.88 -1.78 -1.73 -1.47 -0.82 -0.69 -0.56 -0.04 2.66 2.99 3.20 3.58 3.74 3.76 3.96 4.06
0.5 of the way from Γ to T_2: -1.82 -1.80 -1.55 -1.39 -1.04 -0.76 -0.38 -0.17 2.69 3.01 3.20 3.35 3.45 3.63 3.72 3.75
0.5 of the way from U_2 to Γ: -1.84 -1.80 -1.73 -1.48 -0.79 -0.70 -0.57 -0.04 2.68 2.90 3.35 3.52 3.65 3.84 3.91 4.07
0.5 of the way from Γ to V_2: -1.89 -1.79 -1.71 -1.46 -0.85 -0.67 -0.54 -0.17 2.78 2.94 3.31 3.43 3.67 3.83 3.93 4.08
The bands nearest the valence top, in eV from it, for the down spin:
Γ: -3.31 -3.13 -3.09 -3.02 -2.80 -2.77 -2.67 -2.54 1.36 1.88 2.24 2.53 2.63 2.71 2.75 2.77
X: -3.38 -3.29 -3.24 -3.10 -2.95 -2.77 -2.69 -2.63 1.78 2.15 2.28 2.36 2.52 2.58 2.70 2.92
Y: -3.23 -3.19 -3.03 -2.96 -2.89 -2.75 -2.66 -2.61 1.37 1.90 2.27 2.57 2.61 2.70 2.75 2.77
Z: -3.48 -3.28 -3.16 -2.77 -2.69 -2.62 -2.50 -2.35 1.39 1.89 2.20 2.30 2.56 2.58 2.73 2.75
R_2: -3.34 -3.31 -3.31 -3.17 -3.12 -2.91 -2.75 -2.72 2.26 2.32 2.42 2.51 2.56 2.67 2.69 2.83
T_2: -3.52 -3.25 -2.85 -2.77 -2.71 -2.65 -2.59 -2.37 1.39 1.88 2.21 2.30 2.57 2.63 2.72 2.77
U_2: -3.33 -3.32 -3.29 -3.22 -3.08 -2.94 -2.80 -2.69 2.29 2.29 2.44 2.51 2.59 2.63 2.65 2.78
V_2: -3.37 -3.31 -3.28 -3.04 -2.95 -2.74 -2.73 -2.60 1.74 2.18 2.21 2.41 2.50 2.60 2.70 2.91
0.5 of the way from Γ to X: -3.28 -3.19 -3.10 -3.02 -2.96 -2.85 -2.78 -2.59 1.87 2.08 2.21 2.36 2.45 2.56 2.66 2.79
0.5 of the way from Y to Γ: -3.24 -3.17 -3.06 -3.02 -2.83 -2.76 -2.67 -2.57 1.36 1.89 2.26 2.55 2.62 2.70 2.75 2.76
0.5 of the way from Γ to Z: -3.35 -3.28 -3.19 -2.82 -2.78 -2.67 -2.56 -2.46 1.38 1.89 2.25 2.41 2.58 2.62 2.73 2.76
0.5 of the way from R_2 to Γ: -3.39 -3.21 -3.11 -3.03 -2.93 -2.83 -2.67 -2.64 1.83 2.15 2.30 2.40 2.46 2.51 2.64 2.81
0.5 of the way from Γ to T_2: -3.34 -3.23 -3.08 -2.82 -2.77 -2.67 -2.60 -2.48 1.38 1.88 2.25 2.41 2.59 2.65 2.74 2.77
0.5 of the way from U_2 to Γ: -3.40 -3.21 -3.13 -2.96 -2.89 -2.83 -2.73 -2.62 1.83 2.15 2.33 2.38 2.44 2.49 2.68 2.77
0.5 of the way from Γ to V_2: -3.25 -3.20 -3.06 -3.01 -2.96 -2.89 -2.77 -2.58 1.87 2.10 2.21 2.37 2.45 2.53 2.66 2.79
The density of states per eV and atom, smeared by 0.1 eV, against the energy in eV from the valence top. An orbital's share counts only what lies in the atoms' spheres. Energies with no states are left out. Columns: total, C p, N p, O p, Mn d, Y d, up, down.
-8.0: 0.25 0.05 0.05 0.06 0.01 0.00 0.17 0.08
-7.8: 0.18 0.03 0.05 0.03 0.00 0.00 0.07 0.12
-7.6: 0.24 0.04 0.09 0.02 0.01 0.01 0.13 0.11
-7.4: 0.34 0.06 0.12 0.02 0.01 0.01 0.21 0.13
-7.2: 0.45 0.09 0.15 0.03 0.01 0.01 0.18 0.26
-7.0: 0.34 0.07 0.11 0.02 0.01 0.01 0.18 0.15
-6.8: 0.29 0.06 0.09 0.02 0.00 0.01 0.10 0.18
-6.6: 0.13 0.03 0.04 0.01 0.00 0.00 0.04 0.09
-6.4: 0.09 0.02 0.03 0.01 0.00 0.00 0.04 0.05
-6.2: 0.12 0.01 0.01 0.04 0.01 0.01 0.11 0.02
-6.0: 0.26 0.00 0.01 0.11 0.03 0.01 0.25 0.01
-5.8: 0.39 0.00 0.01 0.18 0.04 0.02 0.31 0.09
-5.6: 0.59 0.01 0.01 0.29 0.05 0.03 0.31 0.28
-5.4: 0.68 0.01 0.01 0.34 0.07 0.04 0.40 0.28
-5.2: 0.64 0.01 0.01 0.33 0.07 0.03 0.47 0.17
-5.0: 0.75 0.01 0.02 0.40 0.07 0.04 0.39 0.36
-4.8: 0.82 0.01 0.02 0.44 0.08 0.04 0.41 0.41
-4.6: 0.71 0.01 0.02 0.37 0.07 0.04 0.39 0.32
-4.4: 0.77 0.01 0.03 0.41 0.07 0.04 0.36 0.40
-4.2: 0.84 0.01 0.04 0.46 0.06 0.03 0.37 0.47
-4.0: 0.86 0.01 0.04 0.48 0.06 0.03 0.40 0.46
-3.8: 0.79 0.01 0.05 0.44 0.05 0.03 0.39 0.41
-3.6: 0.73 0.00 0.09 0.36 0.06 0.03 0.33 0.40
-3.4: 0.71 0.00 0.12 0.30 0.07 0.03 0.30 0.41
-3.2: 0.63 0.00 0.11 0.24 0.09 0.02 0.30 0.33
-3.0: 0.63 0.00 0.09 0.24 0.14 0.01 0.35 0.28
-2.8: 0.65 0.00 0.06 0.28 0.17 0.01 0.31 0.34
-2.6: 0.65 0.00 0.04 0.22 0.27 0.01 0.40 0.25
-2.4: 0.60 0.00 0.02 0.10 0.39 0.01 0.56 0.04
-2.2: 0.46 0.00 0.01 0.07 0.31 0.01 0.46 0.00
-2.0: 0.40 0.00 0.02 0.07 0.25 0.01 0.40 0.00
-1.8: 0.36 0.00 0.02 0.07 0.22 0.00 0.36 0.00
-1.6: 0.11 0.00 0.00 0.02 0.07 0.00 0.11 0.00
-1.4: 0.08 0.00 0.00 0.02 0.05 0.00 0.08 0.00
-1.2: 0.09 0.00 0.00 0.02 0.05 0.00 0.09 0.00
-1.0: 0.09 0.00 0.00 0.02 0.05 0.00 0.09 0.00
-0.8: 0.16 0.00 0.00 0.04 0.09 0.00 0.16 0.00
-0.6: 0.12 0.00 0.00 0.03 0.07 0.00 0.12 0.00
-0.4: 0.14 0.00 0.01 0.03 0.08 0.00 0.14 0.00
-0.2: 0.12 0.00 0.01 0.03 0.06 0.00 0.12 0.00
0.0: 0.07 0.00 0.00 0.02 0.04 0.00 0.07 0.00
1.4: 0.03 0.00 0.00 0.00 0.02 0.00 0.00 0.03
1.6: 0.04 0.00 0.00 0.00 0.02 0.00 0.00 0.04
1.8: 0.05 0.00 0.00 0.00 0.03 0.00 0.00 0.05
2.0: 0.13 0.00 0.00 0.00 0.07 0.01 0.00 0.13
2.2: 0.25 0.01 0.00 0.01 0.14 0.02 0.00 0.25
2.4: 0.29 0.01 0.00 0.01 0.16 0.02 0.00 0.29
2.6: 0.44 0.02 0.01 0.02 0.24 0.03 0.05 0.40
2.8: 0.59 0.03 0.01 0.03 0.30 0.05 0.14 0.46
3.0: 0.68 0.04 0.01 0.04 0.35 0.06 0.15 0.53
3.2: 0.63 0.04 0.01 0.04 0.31 0.07 0.16 0.47
3.4: 0.62 0.04 0.01 0.04 0.25 0.10 0.20 0.42
3.6: 0.58 0.04 0.01 0.04 0.18 0.13 0.23 0.36
3.8: 0.61 0.06 0.02 0.04 0.13 0.16 0.30 0.31
4.0: 0.60 0.05 0.02 0.04 0.11 0.18 0.26 0.34
4.2: 0.57 0.05 0.02 0.04 0.10 0.18 0.23 0.34
4.4: 0.60 0.05 0.02 0.05 0.10 0.19 0.26 0.34
4.6: 0.52 0.03 0.01 0.05 0.07 0.18 0.25 0.27
4.8: 0.59 0.03 0.02 0.05 0.07 0.23 0.27 0.32
5.0: 0.57 0.03 0.02 0.05 0.07 0.24 0.23 0.34
5.2: 0.49 0.02 0.02 0.04 0.05 0.21 0.19 0.30
5.4: 0.44 0.02 0.02 0.03 0.04 0.18 0.20 0.24
5.6: 0.43 0.02 0.02 0.03 0.03 0.18 0.21 0.22
5.8: 0.44 0.01 0.02 0.03 0.02 0.19 0.25 0.19
6.0: 0.42 0.01 0.02 0.03 0.02 0.19 0.19 0.23
6.2: 0.45 0.01 0.02 0.03 0.02 0.20 0.18 0.26
6.4: 0.43 0.01 0.02 0.03 0.02 0.18 0.21 0.22
6.6: 0.40 0.01 0.02 0.03 0.01 0.18 0.22 0.19
6.8: 0.38 0.01 0.02 0.03 0.01 0.16 0.20 0.18
7.0: 0.42 0.01 0.02 0.04 0.02 0.17 0.21 0.21
7.2: 0.47 0.01 0.02 0.04 0.01 0.20 0.26 0.21
7.4: 0.49 0.01 0.03 0.05 0.01 0.21 0.24 0.26

S5, an ordered state, has 56 atoms in the cell that was calculated.
Its relaxation, from the learned potential's structure, with the volume in Å³/atom, the pressure in GPa, the largest force in eV/Å and the energy in meV/atom above the last step's:
12.485 +0.05 0.276 +1.17
12.448 -0.13 0.120 +0.20
12.451 +0.15 0.074 +0.19
12.456 +0.04 0.071 +0.07
12.465 -0.03 0.042 +0.03
12.459 +0.05 0.019 0.00
Relaxed:
P-1; a 7.266, b 8.272, c 13.539, α 106.5, β 91.6, γ 114.9
Y 2i 0.402 0.551 0.398
Y 2i 0.605 0.961 0.107
Y 2i 0.892 0.535 0.394
Y 2i 0.902 0.053 0.898
Mn 2i 0.445 0.157 0.315
Mn 2i 0.507 0.361 0.148
Mn 2i 0.047 0.338 0.186
Mn 2i 0.048 0.863 0.650
C 2i 0.740 0.514 0.984
C 2i 0.248 0.748 0.250
C 2i 0.248 0.256 0.752
C 2i 0.230 0.016 0.480
N 2i 0.173 0.622 0.289
N 2i 0.324 0.873 0.211
N 2i 0.184 0.116 0.780
N 2i 0.314 0.396 0.724
O 2i 0.604 0.362 0.997
O 2i 0.256 0.253 0.247
O 2i 0.424 0.597 0.572
O 2i 0.707 0.549 0.900
O 2i 0.091 0.414 0.430
O 2i 0.899 0.625 0.053
O 2i 0.760 0.236 0.258
O 2i 0.080 0.907 0.930
O 2i 0.104 0.859 0.494
O 2i 0.192 0.049 0.397
O 2i 0.586 0.913 0.927
O 2i 0.387 0.131 0.551
Y has 7 N/O at 2.17–2.64 Å; Mn has 5 N/O at 1.98–2.37 Å; C has 2 or 3 N/O at 1.22–1.30 Å.
By those neighbours, the Y polyhedra share corners and edges with one another and form sheets; the Mn polyhedra share corners and edges with one another and form chains; no two C share an anion. All the bonds between cations and anions together form a three-dimensional network.

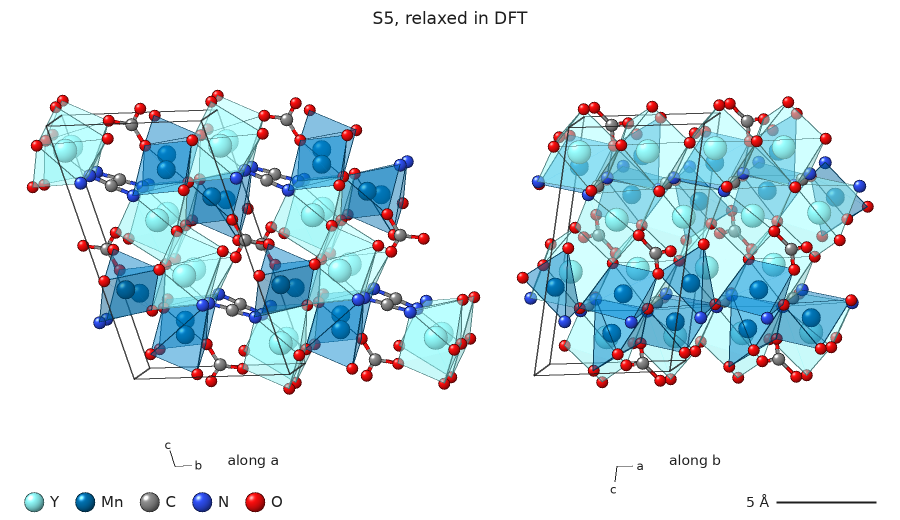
S5, relaxed in DFT, seen along a (left) and along b (right), with its conventional cell outlined. Polyhedra are drawn round Y and Mn.

Volume 12.46 Å³/atom. Energy +2.2 meV/atom above DFT's lowest, where the learned potential had +1.6 above its own lowest of these.
On the final k-mesh, 4×4×2, the largest force is 0.024 eV/Å.
The gap is 1.73 eV, and the smallest direct one 2.46 eV.
The valence top lies at k = (0.000, 0.500, 0.500) in the calculated cell's axes in the up spin, and is, by the weights at the k-mesh's own edge, 60% Mn d, 27% O p and 8% N p. Its inverse masses along x, y and z are 0.46, 1.21 and 0.21 per electron mass.
The conduction bottom lies at k = (0.000, 0.500, 0.500) in the calculated cell's axes in the down spin, and is, by the weights at the k-mesh's own edge, 87% Mn d and 5% Y d. Its inverse masses along x, y and z are 0.55, 0.23 and 0.28 per electron mass.
The net moment's size is 40.00 μB for the 56 atoms, with O 0.01 to 0.20 and Mn 4.32 to 4.36 in the atoms' spheres.
The relaxation and the bands in r²SCAN+rVV10 took 11152 s on 60 CPU cores (AMD EPYC).
The density of states per eV and atom, smeared by 0.1 eV, against the energy in eV from the valence top. An orbital's share counts only what lies in the atoms' spheres. Energies with no states are left out. Columns: total, C p, N p, O p, Mn d, Y d, up, down.
-8.0: 0.10 0.02 0.01 0.03 0.00 0.00 0.05 0.05
-7.8: 0.24 0.04 0.09 0.02 0.01 0.00 0.21 0.02
-7.6: 0.30 0.05 0.12 0.02 0.01 0.01 0.14 0.17
-7.4: 0.41 0.08 0.15 0.02 0.01 0.01 0.19 0.22
-7.2: 0.36 0.07 0.12 0.02 0.00 0.01 0.15 0.21
-7.0: 0.32 0.07 0.10 0.02 0.01 0.01 0.18 0.14
-6.8: 0.28 0.06 0.09 0.02 0.00 0.01 0.12 0.17
-6.6: 0.18 0.04 0.06 0.01 0.00 0.00 0.06 0.12
-6.4: 0.08 0.01 0.01 0.02 0.00 0.00 0.05 0.03
-6.2: 0.16 0.00 0.01 0.07 0.02 0.01 0.16 0.00
-6.0: 0.34 0.00 0.01 0.16 0.03 0.02 0.30 0.04
-5.8: 0.57 0.01 0.01 0.28 0.06 0.03 0.40 0.17
-5.6: 0.68 0.01 0.01 0.34 0.06 0.03 0.37 0.31
-5.4: 0.67 0.01 0.01 0.35 0.06 0.03 0.38 0.29
-5.2: 0.75 0.01 0.02 0.39 0.08 0.04 0.43 0.31
-5.0: 0.75 0.01 0.02 0.39 0.08 0.04 0.42 0.34
-4.8: 0.76 0.01 0.02 0.40 0.08 0.04 0.41 0.35
-4.6: 0.74 0.01 0.03 0.40 0.06 0.04 0.37 0.37
-4.4: 0.77 0.01 0.03 0.43 0.06 0.03 0.34 0.43
-4.2: 0.85 0.01 0.04 0.48 0.06 0.03 0.38 0.47
-4.0: 0.82 0.01 0.05 0.46 0.06 0.03 0.38 0.43
-3.8: 0.74 0.00 0.06 0.39 0.05 0.03 0.33 0.41
-3.6: 0.69 0.00 0.10 0.31 0.06 0.03 0.29 0.40
-3.4: 0.62 0.00 0.11 0.25 0.07 0.02 0.31 0.31
-3.2: 0.69 0.00 0.11 0.28 0.12 0.02 0.38 0.31
-3.0: 0.64 0.00 0.08 0.27 0.13 0.01 0.26 0.38
-2.8: 0.53 0.00 0.05 0.20 0.16 0.01 0.22 0.30
-2.6: 0.53 0.00 0.03 0.10 0.32 0.01 0.44 0.09
-2.4: 0.57 0.00 0.02 0.08 0.39 0.01 0.57 0.01
-2.2: 0.45 0.00 0.02 0.08 0.29 0.01 0.45 0.00
-2.0: 0.40 0.00 0.03 0.07 0.24 0.01 0.40 0.00
-1.8: 0.29 0.00 0.02 0.05 0.18 0.00 0.29 0.00
-1.6: 0.12 0.00 0.00 0.02 0.07 0.00 0.12 0.00
-1.4: 0.11 0.00 0.00 0.02 0.07 0.00 0.11 0.00
-1.2: 0.05 0.00 0.00 0.01 0.03 0.00 0.05 0.00
-1.0: 0.17 0.00 0.00 0.04 0.09 0.00 0.17 0.00
-0.8: 0.17 0.00 0.01 0.04 0.10 0.00 0.17 0.00
-0.6: 0.14 0.00 0.01 0.03 0.08 0.00 0.14 0.00
-0.4: 0.08 0.00 0.00 0.02 0.04 0.00 0.08 0.00
-0.2: 0.08 0.00 0.00 0.02 0.05 0.00 0.08 0.00
0.0: 0.03 0.00 0.00 0.01 0.02 0.00 0.03 0.00
1.6: 0.01 0.00 0.00 0.00 0.01 0.00 0.00 0.01
1.8: 0.12 0.00 0.00 0.00 0.07 0.00 0.00 0.12
2.0: 0.22 0.01 0.00 0.01 0.11 0.02 0.00 0.22
2.2: 0.30 0.01 0.00 0.01 0.15 0.03 0.00 0.30
2.4: 0.34 0.02 0.01 0.01 0.18 0.03 0.03 0.32
2.6: 0.50 0.03 0.01 0.02 0.25 0.04 0.09 0.41
2.8: 0.66 0.04 0.01 0.03 0.33 0.05 0.13 0.52
3.0: 0.67 0.04 0.01 0.04 0.34 0.06 0.15 0.52
3.2: 0.62 0.04 0.01 0.04 0.27 0.08 0.18 0.44
3.4: 0.62 0.05 0.01 0.04 0.22 0.11 0.23 0.39
3.6: 0.66 0.06 0.02 0.05 0.17 0.15 0.31 0.35
3.8: 0.62 0.05 0.02 0.05 0.13 0.17 0.28 0.34
4.0: 0.59 0.05 0.02 0.04 0.11 0.18 0.24 0.36
4.2: 0.57 0.05 0.02 0.04 0.09 0.18 0.25 0.32
4.4: 0.53 0.04 0.02 0.05 0.08 0.18 0.25 0.27
4.6: 0.59 0.03 0.02 0.05 0.08 0.22 0.26 0.33
4.8: 0.60 0.03 0.02 0.05 0.07 0.25 0.26 0.34
5.0: 0.54 0.02 0.02 0.04 0.06 0.22 0.23 0.31
5.2: 0.51 0.02 0.02 0.04 0.05 0.20 0.20 0.31
5.4: 0.47 0.02 0.02 0.03 0.04 0.19 0.24 0.23
5.6: 0.45 0.02 0.02 0.03 0.03 0.19 0.22 0.23
5.8: 0.42 0.01 0.02 0.03 0.02 0.19 0.20 0.23
6.0: 0.40 0.01 0.02 0.03 0.02 0.19 0.17 0.23
6.2: 0.40 0.01 0.02 0.03 0.02 0.18 0.19 0.22
6.4: 0.39 0.01 0.02 0.03 0.02 0.17 0.19 0.20

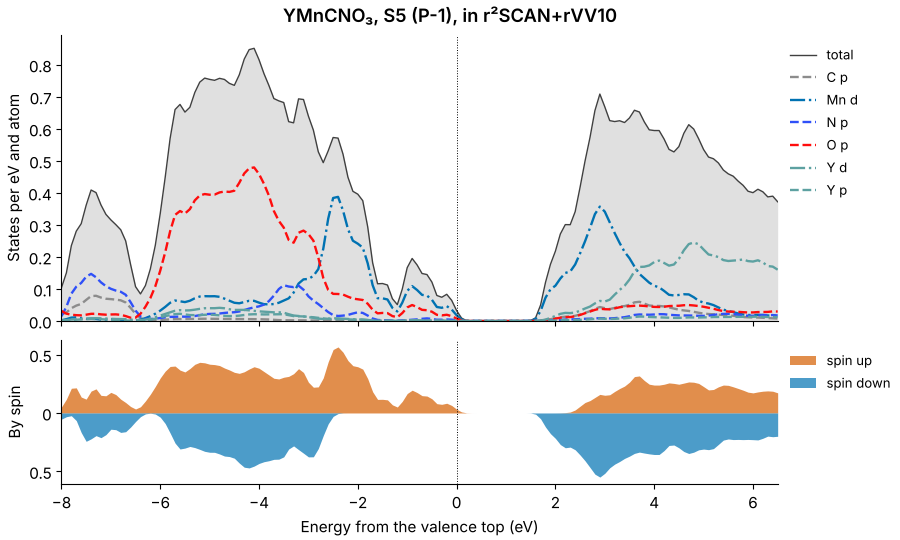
Density of states of S5, smeared by 0.1 eV. The gap on the k-mesh is 1.73 eV. The valence top has most weight on Mn d, and the conduction bottom on Mn d. No bands along a path were calculated for this cell of 56 atoms.

S737, an ordered state, has 28 atoms in the cell that was calculated.
Relaxed:
P21/c; a 3.647, b 6.118, c 16.991, α 90.0, β 95.0, γ 90.0
Y 4e 0.284 0.086 0.086
Mn 4e 0.778 0.576 0.067
C 4e 0.246 0.738 0.755
N 4e 0.161 0.718 0.319
O 4e 0.771 0.595 0.551
O 4e 0.660 0.196 0.810
O 4e 0.276 0.438 0.063
Y has 7 N/O at 2.19–2.61 Å; Mn has 4 O at 2.01–2.20 Å; C has 2 N/O at 1.19–1.20 Å.
By those neighbours, the Y polyhedra share edges with one another and form chains; the Mn polyhedra share corners and edges with one another and form chains; no two C share an anion. All the bonds between cations and anions together form a three-dimensional network.
Volume 13.49 Å³/atom. Energy +38.8 meV/atom above DFT's lowest, where the learned potential had +29.9 above its own lowest of these.
On the final k-mesh, 6×4×2, the largest force is 0.032 eV/Å.
The gap is 1.96 eV, and the smallest direct one 2.14 eV.
The valence top lies at Z in the up spin, and is, by the weights at the k-mesh's own edge, 64% Mn d and 28% O p, 2-fold degenerate or nearly so. Its inverse masses along x, y and z, as a mean over those bands, are 0.35, 0.86 and 0.00 per electron mass.
The conduction bottom lies at Γ in the up spin, and is, by the weights at the k-mesh's own edge, 26% O s, 14% Y s, 13% Mn d, 12% Mn s and 12% N s. Its inverse masses along x, y and z are 2.15, 1.83 and 1.13 per electron mass.
The net moment's size is 20.00 μB for the 28 atoms, with O 0.01 to 0.14 and Mn 4.31 in the atoms' spheres.
The relaxation and the bands in r²SCAN+rVV10 took 1586 s on 60 CPU cores (Intel(R) Xeon(R) Processor).

S8, an ordered state, has 28 atoms in the cell that was calculated.
Its relaxation, from the learned potential's structure, with the volume in Å³/atom, the pressure in GPa, the largest force in eV/Å and the energy in meV/atom above the last step's:
12.401 +0.04 0.247 +0.98
12.377 -0.15 0.112 +0.15
12.373 +0.14 0.078 +0.19
12.382 +0.06 0.051 +0.01
12.383 -0.03 0.018 0.00
Relaxed:
Pc; a 7.550, b 3.639, c 13.035, α 90.0, β 104.5, γ 90.0
Y 2a 0.769 0.735 0.682
Y 2a 0.068 0.260 0.891
Mn 2a 0.095 0.270 0.618
Mn 2a 0.722 0.865 0.946
C 2a 0.448 0.443 0.796
C 2a 0.423 0.227 0.536
N 2a 0.589 0.208 0.569
N 2a 0.256 0.245 0.503
O 2a 0.495 0.659 0.731
O 2a 0.944 0.765 0.545
O 2a 0.897 0.757 0.860
O 2a 0.281 0.334 0.781
O 2a 0.931 0.241 0.717
O 2a 0.567 0.341 0.882
Y has 7 N/O at 2.16–2.59 Å; Mn has 5 N/O at 1.98–2.29 Å; C has 2 or 3 N/O at 1.22–1.30 Å.
By those neighbours, the Y polyhedra share corners and edges with one another and form sheets; the Mn polyhedra share corners with one another and form chains; no two C share an anion. All the bonds between cations and anions together form a three-dimensional network.

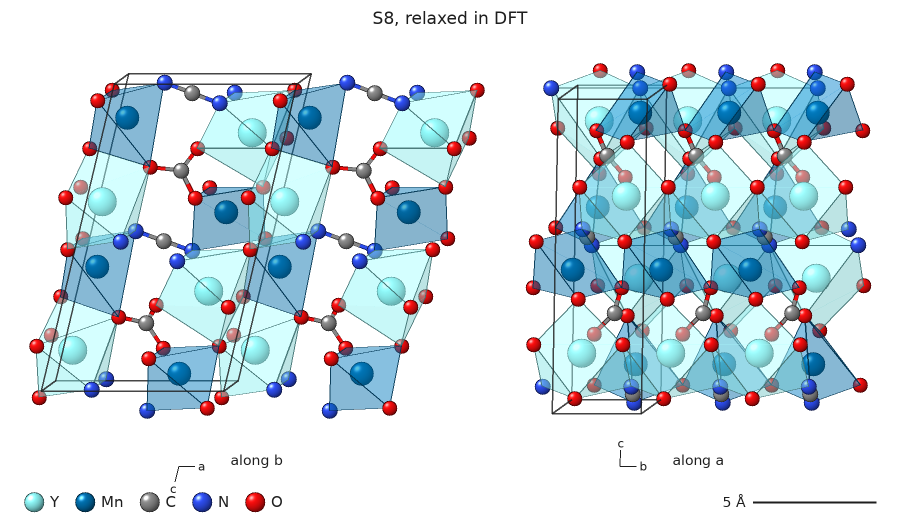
S8, relaxed in DFT, seen along b (left) and along a (right), with its conventional cell outlined. Polyhedra are drawn round Y and Mn.

Volume 12.38 Å³/atom. Energy +2.8 meV/atom above DFT's lowest, where the learned potential had +2.2 above its own lowest of these.
On the final k-mesh, 6×3×2, the largest force is 0.016 eV/Å.
The gap is 2.12 eV, and the smallest direct one 2.74 eV.
The valence top lies at Y_2 in the up spin, and is, by the weights at the k-mesh's own edge, 59% Mn d, 27% O p and 8% N p. Its inverse masses along x, y and z are 1.92, 0.19 and 0.03 per electron mass.
The conduction bottom lies at Γ in the down spin, and is, by the weights at the k-mesh's own edge, 77% Mn d, 6% O p, 4% O s and 3% Mn s. Its inverse masses along x, y and z are 0.35, 0.63 and 0.68 per electron mass.
The net moment's size is 20.00 μB for the 28 atoms, with O 0.01 to 0.18 and Mn 4.34 in the atoms' spheres.
The relaxation and the bands in r²SCAN+rVV10 took 2840 s on 60 CPU cores (Intel(R) Xeon(R) Processor).
The bands nearest the valence top, in eV from it, for the up spin:
Γ: -1.61 -1.60 -1.28 -1.19 -0.91 -0.81 -0.52 -0.42 2.44 3.23 3.40 3.51 3.62 3.75 3.88 3.89
Z: -1.75 -1.75 -1.69 -1.63 -0.86 -0.76 -0.04 0.00 2.90 3.13 3.29 3.65 3.70 3.85 4.33 4.49
D: -1.75 -1.75 -1.65 -1.65 -0.82 -0.82 -0.01 -0.01 2.96 2.96 3.56 3.56 3.72 3.72 4.44 4.44
B: -1.59 -1.59 -1.23 -1.23 -0.84 -0.84 -0.48 -0.48 2.79 2.79 3.44 3.44 3.71 3.71 3.86 3.86
A: -1.61 -1.61 -1.35 -1.35 -0.87 -0.87 0.00 0.00 2.83 2.83 3.28 3.28 3.48 3.48 3.95 3.95
E: -1.75 -1.75 -1.66 -1.66 -0.57 -0.57 -0.34 -0.34 3.15 3.15 3.56 3.56 3.99 3.99 4.40 4.40
C_2: -1.76 -1.73 -1.72 -1.67 -0.61 -0.53 -0.37 -0.33 3.11 3.22 3.43 3.61 4.00 4.14 4.26 4.32
Y_2: -1.61 -1.57 -1.46 -1.26 -0.92 -0.81 -0.02 0.01 2.75 2.91 3.15 3.29 3.48 3.63 3.83 3.92
0.5 of the way from Γ to Z: -1.78 -1.67 -1.63 -1.51 -0.71 -0.63 -0.35 -0.28 2.96 3.07 3.37 3.49 3.77 3.88 4.02 4.21
0.5 of the way from Z to D: -1.75 -1.75 -1.67 -1.64 -0.85 -0.78 -0.03 0.00 2.91 3.04 3.40 3.66 3.67 3.81 4.36 4.49
0.5 of the way from D to B: -1.73 -1.73 -1.58 -1.58 -0.68 -0.68 -0.31 -0.31 3.05 3.05 3.37 3.37 3.85 3.85 4.07 4.07
0.5 of the way from B to Γ: -1.63 -1.58 -1.27 -1.20 -0.89 -0.82 -0.51 -0.44 2.54 3.09 3.41 3.48 3.65 3.75 3.87 3.88
0.5 of the way from Γ to A: -1.67 -1.56 -1.35 -1.25 -0.90 -0.83 -0.26 -0.22 2.68 3.10 3.23 3.39 3.58 3.62 3.80 3.87
0.5 of the way from A to E: -1.75 -1.75 -1.56 -1.56 -0.69 -0.69 -0.16 -0.16 3.11 3.11 3.49 3.49 3.77 3.77 3.98 3.98
0.5 of the way from E to Z: -1.75 -1.74 -1.69 -1.64 -0.74 -0.72 -0.16 -0.13 3.02 3.11 3.41 3.69 3.82 3.85 4.38 4.46
0.5 of the way from Z to C_2: -1.74 -1.73 -1.70 -1.65 -0.75 -0.71 -0.16 -0.13 2.99 3.17 3.35 3.72 3.82 3.91 4.29 4.41
0.5 of the way from C_2 to Y_2: -1.77 -1.74 -1.57 -1.54 -0.77 -0.61 -0.18 -0.14 3.07 3.19 3.36 3.59 3.77 3.81 3.94 4.03
0.5 of the way from Y_2 to Γ: -1.67 -1.58 -1.31 -1.28 -0.86 -0.85 -0.25 -0.22 2.64 3.12 3.21 3.38 3.56 3.62 3.83 3.94
The bands nearest the valence top, in eV from it, for the down spin:
Γ: -3.21 -3.03 -2.98 -2.81 -2.77 -2.73 -2.62 -2.50 2.13 2.22 2.38 2.58 2.64 2.67 2.83 2.88
Z: -3.22 -3.13 -3.10 -2.96 -2.74 -2.73 -2.62 -2.54 2.19 2.21 2.28 2.47 2.70 2.72 2.76 2.78
D: -3.15 -3.15 -3.04 -3.04 -2.74 -2.74 -2.56 -2.56 2.14 2.14 2.44 2.44 2.70 2.70 2.79 2.79
B: -3.09 -3.09 -2.88 -2.88 -2.75 -2.75 -2.60 -2.60 2.20 2.20 2.50 2.50 2.63 2.63 2.86 2.86
A: -3.28 -3.28 -2.81 -2.81 -2.56 -2.56 -2.44 -2.44 2.18 2.18 2.46 2.46 2.72 2.72 2.81 2.81
E: -3.19 -3.19 -3.08 -3.08 -2.95 -2.95 -2.65 -2.65 2.38 2.38 2.58 2.58 2.76 2.76 2.83 2.83
C_2: -3.18 -3.15 -3.12 -3.07 -2.99 -2.98 -2.66 -2.62 2.28 2.50 2.55 2.59 2.73 2.75 2.83 2.84
Y_2: -3.32 -3.23 -3.11 -2.71 -2.67 -2.47 -2.42 -2.39 2.17 2.20 2.39 2.53 2.68 2.71 2.81 2.86
0.5 of the way from Γ to Z: -3.10 -3.04 -2.97 -2.92 -2.86 -2.80 -2.62 -2.60 2.18 2.26 2.35 2.43 2.60 2.64 2.88 2.98
0.5 of the way from Z to D: -3.19 -3.13 -3.09 -2.99 -2.74 -2.73 -2.59 -2.54 2.15 2.18 2.35 2.47 2.70 2.71 2.77 2.79
0.5 of the way from D to B: -3.04 -3.04 -2.93 -2.93 -2.84 -2.84 -2.60 -2.60 2.21 2.21 2.39 2.39 2.63 2.63 2.93 2.93
0.5 of the way from B to Γ: -3.16 -3.01 -3.00 -2.83 -2.77 -2.73 -2.62 -2.54 2.16 2.21 2.41 2.58 2.62 2.66 2.84 2.88
0.5 of the way from Γ to A: -3.20 -3.15 -3.04 -2.71 -2.64 -2.63 -2.51 -2.51 2.16 2.21 2.46 2.50 2.69 2.71 2.80 2.82
0.5 of the way from A to E: -3.25 -3.25 -3.02 -3.02 -2.75 -2.75 -2.57 -2.57 2.22 2.22 2.43 2.43 2.69 2.69 2.90 2.90
0.5 of the way from E to Z: -3.21 -3.16 -3.10 -3.03 -2.83 -2.81 -2.65 -2.59 2.32 2.32 2.39 2.52 2.70 2.72 2.75 2.81
0.5 of the way from Z to C_2: -3.17 -3.13 -3.12 -3.02 -2.84 -2.84 -2.65 -2.59 2.23 2.39 2.42 2.50 2.69 2.71 2.76 2.82
0.5 of the way from C_2 to Y_2: -3.31 -3.27 -2.96 -2.87 -2.77 -2.75 -2.64 -2.54 2.19 2.27 2.31 2.52 2.65 2.70 2.89 2.93
0.5 of the way from Y_2 to Γ: -3.20 -3.16 -3.15 -2.73 -2.68 -2.62 -2.52 -2.43 2.18 2.19 2.45 2.49 2.67 2.74 2.78 2.80
The density of states per eV and atom, smeared by 0.1 eV, against the energy in eV from the valence top. An orbital's share counts only what lies in the atoms' spheres. Energies with no states are left out. Columns: total, C p, N p, O p, Mn d, Y d, up, down.
-8.0: 0.17 0.03 0.01 0.07 0.00 0.00 0.07 0.10
-7.8: 0.09 0.02 0.02 0.02 0.00 0.00 0.05 0.04
-7.6: 0.25 0.04 0.09 0.02 0.01 0.01 0.23 0.02
-7.4: 0.31 0.05 0.13 0.02 0.01 0.01 0.12 0.20
-7.2: 0.37 0.07 0.13 0.02 0.01 0.01 0.18 0.20
-7.0: 0.45 0.09 0.14 0.03 0.01 0.01 0.25 0.21
-6.8: 0.36 0.08 0.11 0.03 0.00 0.01 0.14 0.22
-6.6: 0.25 0.06 0.08 0.01 0.00 0.01 0.09 0.16
-6.4: 0.10 0.02 0.03 0.00 0.00 0.00 0.03 0.07
-6.2: 0.03 0.00 0.00 0.01 0.00 0.00 0.02 0.01
-6.0: 0.14 0.00 0.01 0.06 0.01 0.01 0.14 0.00
-5.8: 0.34 0.00 0.01 0.16 0.03 0.02 0.32 0.01
-5.6: 0.45 0.00 0.01 0.21 0.04 0.02 0.30 0.14
-5.4: 0.77 0.01 0.02 0.38 0.08 0.04 0.42 0.35
-5.2: 0.64 0.01 0.01 0.33 0.07 0.03 0.40 0.24
-5.0: 0.70 0.01 0.02 0.37 0.07 0.04 0.41 0.29
-4.8: 0.80 0.01 0.02 0.42 0.08 0.04 0.45 0.35
-4.6: 0.75 0.01 0.03 0.40 0.07 0.04 0.39 0.36
-4.4: 0.76 0.01 0.03 0.41 0.07 0.04 0.37 0.38
-4.2: 0.78 0.01 0.03 0.43 0.06 0.04 0.36 0.42
-4.0: 0.87 0.01 0.04 0.49 0.06 0.03 0.40 0.47
-3.8: 0.84 0.01 0.04 0.47 0.06 0.03 0.38 0.47
-3.6: 0.68 0.00 0.05 0.36 0.05 0.03 0.31 0.37
-3.4: 0.67 0.00 0.10 0.30 0.06 0.03 0.31 0.36
-3.2: 0.71 0.00 0.13 0.29 0.07 0.02 0.32 0.39
-3.0: 0.67 0.00 0.11 0.27 0.10 0.02 0.33 0.34
-2.8: 0.63 0.00 0.07 0.26 0.15 0.01 0.29 0.35
-2.6: 0.57 0.00 0.05 0.24 0.15 0.01 0.22 0.35
-2.4: 0.54 0.00 0.02 0.10 0.33 0.01 0.46 0.09
-2.2: 0.60 0.00 0.01 0.09 0.41 0.01 0.60 0.00
-2.0: 0.40 0.00 0.01 0.07 0.25 0.01 0.40 0.00
-1.8: 0.43 0.00 0.03 0.08 0.26 0.01 0.43 0.00
-1.6: 0.40 0.00 0.02 0.08 0.25 0.00 0.40 0.00
-1.4: 0.10 0.00 0.00 0.02 0.06 0.00 0.10 0.00
-1.2: 0.03 0.00 0.00 0.01 0.02 0.00 0.03 0.00
-1.0: 0.03 0.00 0.00 0.01 0.02 0.00 0.03 0.00
-0.8: 0.18 0.00 0.00 0.04 0.10 0.00 0.18 0.00
-0.6: 0.15 0.00 0.00 0.04 0.09 0.00 0.15 0.00
-0.4: 0.09 0.00 0.00 0.02 0.05 0.00 0.09 0.00
-0.2: 0.19 0.00 0.01 0.04 0.10 0.00 0.19 0.00
0.0: 0.07 0.00 0.00 0.02 0.04 0.00 0.07 0.00
2.0: 0.03 0.00 0.00 0.00 0.02 0.00 0.00 0.03
2.2: 0.27 0.01 0.00 0.01 0.15 0.02 0.00 0.27
2.4: 0.32 0.01 0.00 0.01 0.17 0.03 0.00 0.32
2.6: 0.35 0.01 0.01 0.01 0.19 0.03 0.01 0.34
2.8: 0.48 0.02 0.01 0.02 0.25 0.03 0.06 0.42
3.0: 0.70 0.04 0.01 0.04 0.34 0.06 0.18 0.52
3.2: 0.69 0.04 0.01 0.04 0.36 0.06 0.15 0.53
3.4: 0.63 0.05 0.01 0.04 0.27 0.09 0.20 0.43
3.6: 0.58 0.04 0.01 0.04 0.21 0.10 0.19 0.38
3.8: 0.62 0.06 0.02 0.04 0.16 0.14 0.28 0.34
4.0: 0.62 0.06 0.02 0.04 0.13 0.17 0.29 0.33
4.2: 0.57 0.05 0.02 0.05 0.11 0.17 0.24 0.33
4.4: 0.67 0.05 0.02 0.06 0.12 0.21 0.27 0.41
4.6: 0.60 0.04 0.02 0.05 0.09 0.21 0.25 0.35
4.8: 0.50 0.03 0.01 0.05 0.07 0.18 0.22 0.28
5.0: 0.55 0.03 0.02 0.05 0.06 0.21 0.25 0.30
5.2: 0.52 0.02 0.02 0.04 0.04 0.23 0.28 0.24
5.4: 0.47 0.02 0.02 0.03 0.04 0.21 0.17 0.30
5.6: 0.43 0.02 0.02 0.03 0.03 0.18 0.20 0.23
5.8: 0.48 0.02 0.02 0.03 0.03 0.20 0.23 0.25
6.0: 0.40 0.01 0.02 0.03 0.02 0.19 0.20 0.20
6.2: 0.42 0.01 0.02 0.03 0.02 0.19 0.19 0.23
6.4: 0.40 0.01 0.02 0.03 0.02 0.17 0.18 0.22
6.6: 0.40 0.01 0.02 0.03 0.02 0.17 0.18 0.22
6.8: 0.41 0.01 0.02 0.03 0.01 0.17 0.26 0.15
7.0: 0.37 0.01 0.02 0.03 0.01 0.15 0.23 0.14
7.2: 0.44 0.01 0.02 0.04 0.01 0.18 0.21 0.23
7.4: 0.43 0.01 0.02 0.04 0.01 0.18 0.22 0.21
7.6: 0.47 0.01 0.03 0.04 0.01 0.19 0.22 0.25

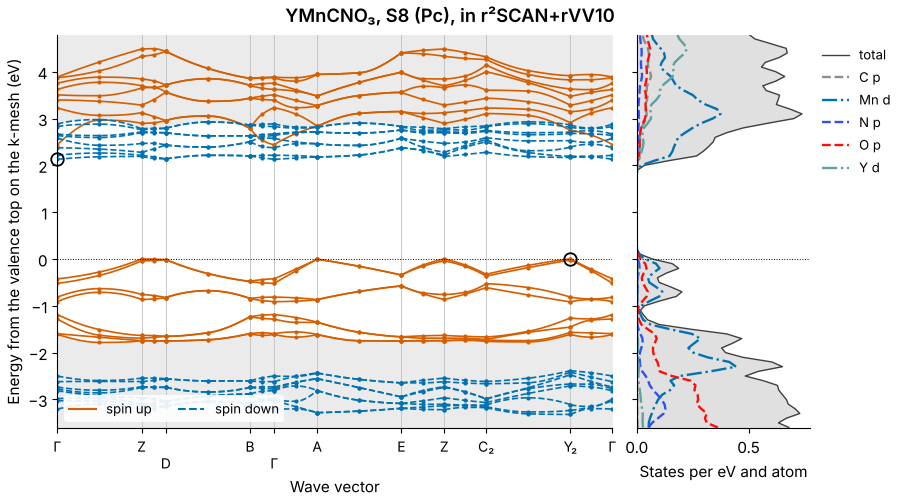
Bands and density of states of S8, in its cell of 28 atoms. The gap is 2.12 eV and indirect. The valence top lies at Y₂ with most weight on Mn d, and the conduction bottom at Γ with most on Mn d. Dots are calculated levels and lines join them in order of energy; only 16 bands round the valence top were kept for each spin, and any others lie in the grey areas. Rings mark the band edges.

S848, an ordered state, has 28 atoms in the cell that was calculated.
Relaxed:
P1; a 6.233, b 6.236, c 9.280, α 80.5, β 80.1, γ 89.1
Y 0.613 0.433 0.340
Y 0.801 0.081 0.678
Y 0.147 0.925 0.342
Y 0.289 0.618 0.677
Mn 0.630 0.924 0.383
Mn 0.314 0.123 0.637
Mn 0.109 0.415 0.389
Mn 0.801 0.600 0.631
C 0.146 0.957 0.975
C 0.615 0.049 0.045
C 0.786 0.584 0.975
C 0.285 0.456 0.044
N 0.534 0.962 0.165
N 0.220 0.926 0.853
N 0.310 0.482 0.163
N 0.771 0.679 0.856
O 0.696 0.140 0.923
O 0.067 0.988 0.097
O 0.563 0.361 0.624
O 0.866 0.170 0.392
O 0.563 0.865 0.616
O 0.362 0.167 0.407
O 0.260 0.427 0.922
O 0.806 0.488 0.096
O 0.057 0.863 0.595
O 0.358 0.654 0.422
O 0.052 0.356 0.638
O 0.867 0.666 0.383
Y has 6 or 7 N/O at 2.20–2.71 Å (uncounted ones from 2.75); Mn has 6 N/O at 2.08–2.42 Å; C has 2 N/O at 1.19–1.21 Å.
By those neighbours, the Y polyhedra share corners and edges with one another and form sheets; the Mn polyhedra share corners and edges with one another and form sheets; no two C share an anion. All the bonds between cations and anions together form a three-dimensional network.
Volume 12.52 Å³/atom. Energy +51.2 meV/atom above DFT's lowest, where the learned potential had +34.3 above its own lowest of these.
On the final k-mesh, 4×4×3, the largest force is 0.039 eV/Å.
The gap is 0.24 eV, and the smallest direct one 1.75 eV.
The valence top lies at Z in the up spin, and is, by the weights at the k-mesh's own edge, 61% Mn d and 38% O p. Its inverse masses along x, y and z are 1.66, 1.65 and 0.01 per electron mass.
The conduction bottom lies at Γ in the down spin, and is, by the weights at the k-mesh's own edge, 55% Mn d and 41% Y d. Its inverse masses along x, y and z are 2.06, 2.06 and 0.14 per electron mass.
The net moment's size is 20.00 μB for the 28 atoms, with O 0.01 to 0.14 and Mn 4.34 to 4.36 in the atoms' spheres.
The relaxation and the bands in r²SCAN+rVV10 took 3423 s on 60 CPU cores (Intel(R) Xeon(R) Processor).

S973, an ordered state, has 28 atoms in the cell that was calculated.
Relaxed:
Cmce; a 9.312, b 12.349, c 5.500, α 90.0, β 90.0, γ 90.0
Y 8e 0.750 0.128 0.250
Mn 8f 0.500 0.062 0.724
C 8f 0.500 0.222 0.086
N 8f 0.500 0.885 0.914
O 16g 0.381 0.721 0.906
O 8d 0.337 0.000 0.500
Y has 8 N/O at 2.24–2.53 Å; Mn has 6 N/O at 2.10–2.42 Å; C has 3 N/O at 1.32 Å.
By those neighbours, the Y polyhedra share corners and edges with one another and form a three-dimensional network; the Mn polyhedra share edges with one another and form chains; no two C share an anion. All the bonds between cations and anions together form a three-dimensional network.
Volume 11.29 Å³/atom. Energy +34.4 meV/atom above DFT's lowest, where the learned potential had +38.1 above its own lowest of these.
On the final k-mesh, 4×3×3, the largest force is 0.021 eV/Å.
The gap is 2.24 eV, and the smallest direct one 2.70 eV.
The valence top lies at Γ in the up spin, and is, by the weights at the k-mesh's own edge, 51% Mn d, 26% O p and 17% N p. Its inverse masses along x, y and z are 0.64, -0.04 and 0.65 per electron mass.
The conduction bottom lies at Y in the down spin, and is, by the weights at the k-mesh's own edge, 35% Mn d, 23% Y d, 22% C p and 11% O p. Its inverse masses along x, y and z are 1.04, 0.91 and 0.95 per electron mass.
The net moment's size is 20.00 μB for the 28 atoms, with O 0.03 to 0.10 and Mn 4.34 in the atoms' spheres.
The relaxation and the bands in r²SCAN+rVV10 took 1221 s on 60 CPU cores (AMD EPYC).
